# The electronic structure of HfMo3F22, state by state

The nominal charges in HfMo3F22 are Hf +4, Mo +6 and F -1. A search with a learned interatomic potential found its low states, of which a few were chosen to stand for the rest. The states were relaxed in DFT (VASP 6.6.1, r²SCAN+rVV10, PAW, a cutoff of 600 eV, no spin-orbit coupling and no U), keeping their symmetry. They were picked by the potential's energies, as the lowest states of the close polymorphs and of some unlike ones, with samples of the orderings, so some low states are left out. The relaxations used a coarser k-mesh than the final energies and bands. A structure is given by its space group, its conventional cell in Å and degrees, and one atom of each site, with its Wyckoff position and fractional coordinates. Wave vectors and meshes refer to the primitive cell that was calculated, which isn't always the one printed. An atom's neighbours are those within 1.2 times the distance of its nearest, with each distance scaled by the two atoms' covalent radii, and any within the sum of those radii.

F1-1, one ordering of polymorph F1, has 52 atoms in the cell that was calculated.
Its relaxation, from the learned potential's structure, with the volume in Å³/atom, the pressure in GPa, the largest force in eV/Å and the energy in meV/atom above the last step's:
14.158 +2.10 0.530 +3.14
13.876 +2.46 0.549 +2.72
13.652 -0.06 0.026 0.00
Relaxed:
P1; a 4.998, b 9.639, c 15.016, α 90.2, β 96.4, γ 99.0
Hf 0.285 0.041 0.075
Hf 0.710 0.964 0.926
Mo 0.447 0.706 0.407
Mo 0.814 0.572 0.136
Mo 0.084 0.840 0.677
Mo 0.909 0.165 0.323
Mo 0.545 0.300 0.592
Mo 0.180 0.433 0.864
F 0.141 0.675 0.114
F 0.982 0.507 0.239
F 0.533 0.558 0.345
F 0.774 0.810 0.387
F 0.125 0.600 0.429
F 0.366 0.855 0.470
F 0.648 0.638 0.033
F 0.489 0.472 0.158
F 0.761 0.734 0.696
F 0.585 0.062 0.346
F 0.408 0.944 0.654
F 0.232 0.272 0.305
F 0.825 0.314 0.384
F 0.258 0.781 0.781
F 0.921 0.908 0.574
F 0.996 0.020 0.258
F 0.082 0.085 0.943
F 0.540 0.052 0.828
F 0.808 0.802 0.877
F 0.455 0.953 0.172
F 0.187 0.203 0.124
F 0.378 0.881 0.984
F 0.618 0.124 0.016
F 0.914 0.920 0.057
F 0.013 0.498 0.761
F 0.867 0.406 0.571
F 0.378 0.362 0.488
F 0.854 0.330 0.886
F 0.507 0.533 0.842
F 0.712 0.237 0.695
F 0.627 0.151 0.530
F 0.252 0.283 0.801
F 0.998 0.986 0.741
F 0.736 0.224 0.219
F 0.280 0.769 0.304
F 0.614 0.644 0.512
F 0.888 0.424 0.072
F 0.742 0.722 0.199
F 0.346 0.367 0.967
F 0.218 0.196 0.613
F 0.458 0.447 0.654
F 0.108 0.582 0.928
F 0.167 0.691 0.616
F 0.071 0.098 0.426
Hf has 6 F at 1.88–2.19 Å; Mo has 6 F at 1.83–1.84 Å.
By those neighbours, the Hf polyhedra share edges with one another and form chains; no two Mo share an anion. All the bonds between cations and anions together form isolated groups and chains.

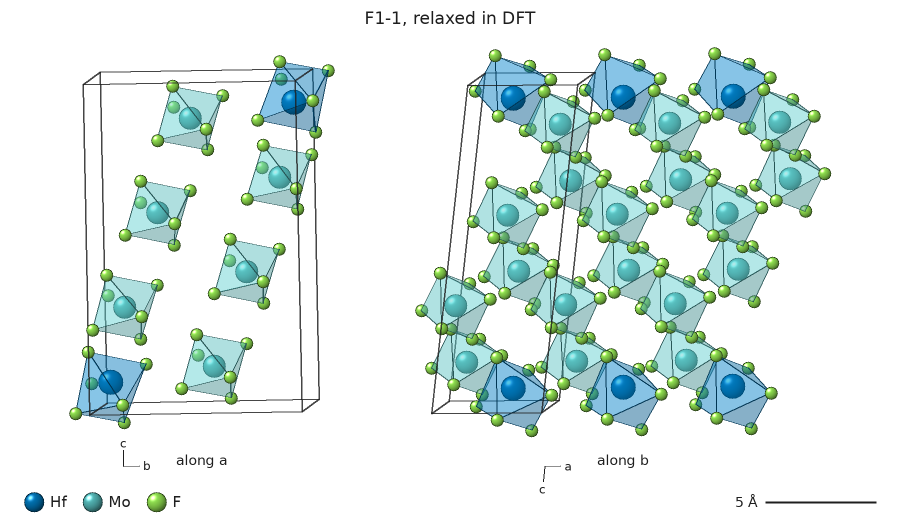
F1-1, relaxed in DFT, seen along a (left) and along b (right), with its conventional cell outlined. Polyhedra are drawn round Hf and Mo.

Volume 13.65 Å³/atom. Energy +2.4 meV/atom above DFT's lowest, where the learned potential had +2.0 above its own lowest of these.
On the final k-mesh, 5×3×2, the largest force is 0.039 eV/Å.
The gap is 4.09 eV, and direct to within 0.005 eV.
The valence top lies at k = (0.400, 0.333, 0.500) in the calculated cell's axes, and is 99% F p. Its inverse masses along x, y and z are 0.02, 0.01 and 0.00 per electron mass.
The conduction bottom lies at k = (0.400, 0.000, 0.000) in the calculated cell's axes, and is 73% Mo d and 26% F p. Its inverse masses along x, y and z are 0.13, 0.12 and 0.04 per electron mass.
The relaxation and the bands in r²SCAN+rVV10 took 8274 s on 16 CPU cores (AMD EPYC).
In our DFT code, on that code's own k-mesh, r²SCAN without rVV10 gives a gap of 4.07 eV and the hybrid with 41.9% exact exchange 8.15 eV. That share is 1/ε∞, with ε∞ = 2.39 from r²SCAN's linear response for S1, since this one's own ε∞ wasn't calculated. Adding the shift gives 8.18 eV.
The density of states per eV and atom, smeared by 0.1 eV, against the energy in eV from the valence top. An orbital's share counts only what lies in the atoms' spheres. Energies with no states are left out. Columns: total, F p, Mo d, Hf d.
-5.0: 0.01 0.01 0.00 0.00
-4.8: 0.44 0.27 0.11 0.00
-4.6: 1.48 0.90 0.37 0.00
-4.4: 0.37 0.23 0.09 0.00
-4.2: 0.10 0.06 0.02 0.00
-4.0: 0.65 0.36 0.11 0.00
-3.8: 1.12 0.63 0.20 0.00
-3.6: 1.13 0.64 0.20 0.01
-3.4: 0.76 0.46 0.10 0.03
-3.2: 0.35 0.24 0.01 0.02
-3.0: 0.87 0.63 0.01 0.02
-2.8: 0.55 0.40 0.01 0.01
-2.6: 0.14 0.10 0.00 0.01
-2.4: 0.26 0.19 0.00 0.01
-2.2: 0.84 0.63 0.00 0.01
-2.0: 1.45 1.11 0.00 0.01
-1.8: 1.31 1.02 0.01 0.01
-1.6: 1.28 1.02 0.00 0.01
-1.4: 1.80 1.47 0.01 0.01
-1.2: 2.53 2.10 0.01 0.01
-1.0: 2.01 1.69 0.00 0.01
-0.8: 1.48 1.24 0.00 0.02
-0.6: 2.28 1.95 0.00 0.01
-0.4: 1.26 1.07 0.00 0.01
-0.2: 0.55 0.46 0.00 0.01
0.0: 0.33 0.28 0.00 0.00
0.2: 0.03 0.03 0.00 0.00
4.0: 0.36 0.09 0.23 0.00
4.2: 2.20 0.55 1.39 0.00
4.4: 0.88 0.23 0.55 0.00
4.6: 0.02 0.00 0.01 0.00
8.2: 0.02 0.00 0.00 0.01
8.4: 0.35 0.04 0.01 0.22
8.6: 0.36 0.05 0.03 0.21
8.8: 0.50 0.10 0.17 0.14
9.0: 1.26 0.29 0.66 0.12
9.2: 0.93 0.23 0.52 0.06
9.4: 0.05 0.01 0.03 0.00
9.6: 0.01 0.00 0.00 0.00
9.8: 0.02 0.00 0.00 0.00
10.0: 0.03 0.00 0.00 0.00
10.2: 0.04 0.00 0.00 0.00
10.4: 0.04 0.00 0.00 0.01
10.6: 0.11 0.01 0.00 0.04
10.8: 0.14 0.01 0.00 0.05
11.0: 0.08 0.01 0.00 0.02
11.2: 0.08 0.01 0.00 0.01
11.4: 0.12 0.01 0.00 0.02
11.6: 0.10 0.01 0.00 0.02
11.8: 0.09 0.01 0.00 0.02
12.0: 0.12 0.01 0.00 0.03
12.2: 0.19 0.02 0.00 0.06
12.4: 0.19 0.03 0.00 0.05
12.6: 0.23 0.04 0.00 0.07
12.8: 0.16 0.02 0.00 0.03
13.0: 0.12 0.02 0.00 0.01
13.2: 0.15 0.02 0.00 0.01
13.4: 0.12 0.02 0.00 0.00
13.6: 0.17 0.02 0.00 0.00
13.8: 0.15 0.02 0.00 0.00
14.0: 0.19 0.03 0.00 0.00

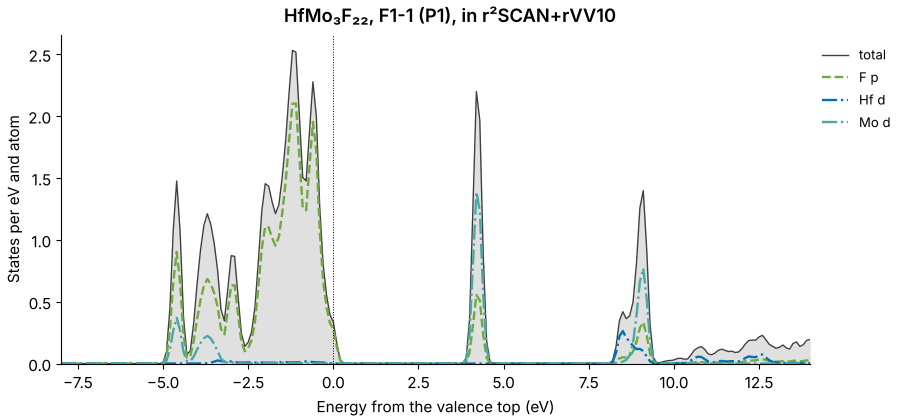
Density of states of F1-1, smeared by 0.1 eV. The gap on the k-mesh is 4.09 eV. The valence top has most weight on F p, and the conduction bottom on Mo d. No bands along a path were calculated for this cell of 52 atoms.

F1-SQS, a special quasirandom structure of polymorph F1, has 52 atoms in the cell that was calculated.
The relaxation didn't finish. Its last structure:
P1; a 4.770, b 9.622, c 16.723, α 95.8, β 91.4, γ 93.3
Hf 0.146 0.565 0.920
Hf 0.210 0.120 0.377
Mo 0.098 0.198 0.870
Mo 0.696 0.949 0.146
Mo 0.873 0.295 0.582
Mo 0.532 0.822 0.665
Mo 0.375 0.640 0.389
Mo 0.832 0.450 0.148
F 0.244 0.628 0.821
F 0.216 0.708 0.671
F 0.120 0.441 0.618
F 0.131 0.179 0.615
F 0.637 0.413 0.541
F 0.641 0.144 0.546
F 0.321 0.383 0.940
F 0.745 0.584 0.920
F 0.992 0.190 0.295
F 0.359 0.898 0.583
F 0.403 0.971 0.326
F 0.707 0.748 0.747
F 0.677 0.689 0.594
F 0.543 0.103 0.197
F 0.017 0.014 0.452
F 0.960 0.143 0.769
F 0.844 0.796 0.093
F 0.386 0.839 0.167
F 0.008 0.059 0.125
F 0.421 0.234 0.815
F 0.912 0.028 0.881
F 0.537 0.989 0.051
F 0.346 0.126 0.936
F 0.863 0.260 0.949
F 0.674 0.407 0.240
F 0.679 0.540 0.409
F 0.220 0.599 0.484
F 0.540 0.553 0.122
F 0.137 0.350 0.164
F 0.524 0.676 0.292
F 0.558 0.796 0.440
F 0.014 0.607 0.200
F 0.869 0.910 0.240
F 0.395 0.955 0.737
F 0.695 0.309 0.676
F 0.053 0.284 0.481
F 0.288 0.724 0.990
F 0.986 0.375 0.833
F 0.997 0.497 0.052
F 0.072 0.737 0.365
F 0.195 0.477 0.340
F 0.652 0.297 0.093
F 0.537 0.242 0.405
F 0.842 0.939 0.652
Hf has 4 or 5 F at 1.89–2.30 Å (uncounted ones from 2.39); Mo has 6 F at 1.81–1.96 Å.
By those neighbours, no two Hf share an anion; no two Mo share an anion. All the bonds between cations and anions together form isolated groups.
Volume 14.65 Å³/atom. Energy +48.0 meV/atom above DFT's lowest, where the learned potential had +109.7 above its own lowest of these.
On the final k-mesh, 5×3×2, the largest force is 0.435 eV/Å.
The gap is 3.08 eV, and direct.
The valence top lies at k = (0.400, 0.333, 0.000) in the calculated cell's axes, and is 99% F p. Its inverse masses along x, y and z are 0.16, 0.01 and 0.00 per electron mass.
The conduction bottom lies at k = (0.400, 0.333, 0.000) in the calculated cell's axes, and is 71% Mo d and 28% F p. Its inverse masses along x, y and z are 0.08, 0.00 and 0.00 per electron mass.
The relaxation and the bands in r²SCAN+rVV10 took 2644 s on 16 CPU cores (AMD EPYC), not counting earlier runs of it.
In our DFT code, on that code's own k-mesh, r²SCAN without rVV10 gives a gap of 3.06 eV and the hybrid with 41.9% exact exchange 7.07 eV. That share is 1/ε∞, with ε∞ = 2.39 from r²SCAN's linear response for S1, since this one's own ε∞ wasn't calculated. Adding the shift gives 7.10 eV.

S1, an ordered state, has 52 atoms in the cell that was calculated.
Its relaxation, from the learned potential's structure, with the volume in Å³/atom, the pressure in GPa, the largest force in eV/Å and the energy in meV/atom above the last step's:
14.008 +2.26 0.825 +3.43
13.729 +2.63 0.848 +3.05
13.539 -0.01 0.032 0.00
Relaxed:
P-1; a 5.010, b 8.744, c 16.952, α 90.9, β 98.4, γ 106.2
Hf 2i 0.714 0.388 0.037
Mo 2i 0.817 0.203 0.433
Mo 2i 0.547 0.389 0.702
Mo 2i 0.913 0.982 0.837
F 2i 0.792 0.589 0.710
F 2i 0.987 0.153 0.528
F 2i 0.370 0.435 0.607
F 2i 0.054 0.128 0.381
F 2i 0.563 0.005 0.422
F 2i 0.295 0.189 0.691
F 2i 0.581 0.279 0.485
F 2i 0.312 0.462 0.756
F 2i 0.720 0.339 0.797
F 2i 0.259 0.969 0.258
F 2i 0.150 0.912 0.783
F 2i 0.535 0.483 0.930
F 2i 0.563 0.809 0.988
F 2i 0.648 0.254 0.338
F 2i 0.000 0.373 0.967
F 2i 0.831 0.820 0.149
F 2i 0.078 0.920 0.931
F 2i 0.085 0.632 0.862
F 2i 0.213 0.685 0.350
F 2i 0.929 0.598 0.556
F 2i 0.349 0.215 0.174
F 2i 0.314 0.937 0.109
Hf has 6 F at 1.88–2.19 Å; Mo has 6 F at 1.83–1.84 Å.
By those neighbours, the Hf polyhedra share edges with one another and form chains; no two Mo share an anion. All the bonds between cations and anions together form isolated groups and chains.

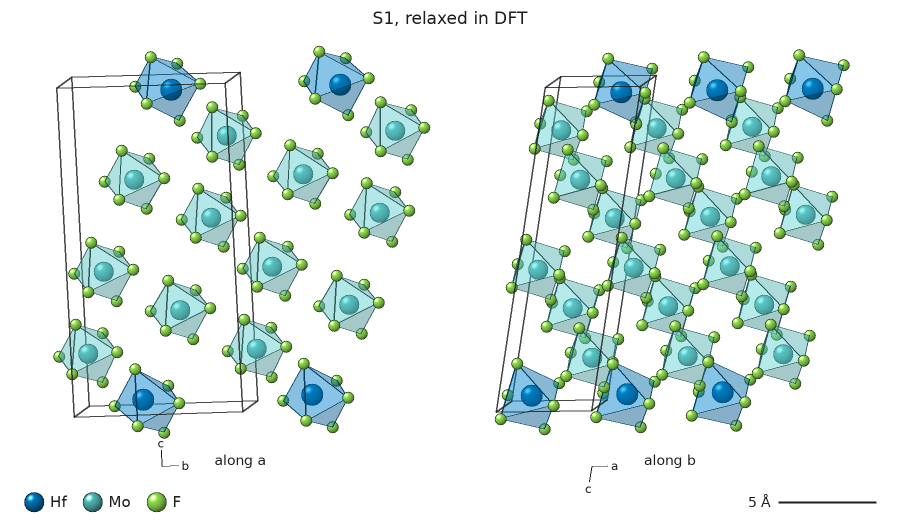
S1, relaxed in DFT, seen along a (left) and along b (right), with its conventional cell outlined. Polyhedra are drawn round Hf and Mo.

Volume 13.54 Å³/atom. Energy 0.0 meV/atom above DFT's lowest, where the learned potential had 0.0 above its own lowest of these.
On the final k-mesh, 5×3×2, the largest force is 0.028 eV/Å.
The gap is 4.15 eV, and the smallest direct one 4.16 eV.
The valence top lies at k = (0.400, 0.000, 0.000) in the calculated cell's axes, and is 99% F p. Its inverse masses along x, y and z are 0.04, 0.07 and 0.01 per electron mass.
The conduction bottom lies at k = (0.000, 0.000, 0.000) in the calculated cell's axes, and is 74% Mo d and 25% F p. Its inverse masses along x, y and z are 0.10, 0.05 and 0.03 per electron mass.
The relaxation and the bands in r²SCAN+rVV10 took 2505 s on 16 CPU cores (AMD EPYC).
In our DFT code, on that code's own k-mesh, r²SCAN without rVV10 gives a gap of 4.13 eV and the hybrid with 41.9% exact exchange 8.21 eV. That share is 1/ε∞, with ε∞ = 2.39 from r²SCAN's linear response for this state. Adding the shift gives 8.23 eV.
The density of states per eV and atom, smeared by 0.1 eV, against the energy in eV from the valence top. An orbital's share counts only what lies in the atoms' spheres. Energies with no states are left out. Columns: total, F p, Mo d, Hf d.
-4.8: 0.34 0.20 0.08 0.00
-4.6: 1.50 0.92 0.37 0.00
-4.4: 0.46 0.28 0.11 0.00
-4.2: 0.03 0.02 0.01 0.00
-4.0: 0.52 0.29 0.09 0.00
-3.8: 1.19 0.67 0.22 0.00
-3.6: 1.15 0.66 0.21 0.01
-3.4: 0.85 0.52 0.12 0.03
-3.2: 0.35 0.23 0.02 0.02
-3.0: 0.79 0.57 0.01 0.02
-2.8: 0.63 0.46 0.01 0.01
-2.6: 0.17 0.12 0.00 0.01
-2.4: 0.25 0.18 0.00 0.01
-2.2: 0.66 0.49 0.00 0.01
-2.0: 1.38 1.05 0.00 0.01
-1.8: 1.48 1.15 0.01 0.01
-1.6: 1.36 1.09 0.01 0.01
-1.4: 1.69 1.38 0.01 0.01
-1.2: 2.23 1.84 0.01 0.01
-1.0: 2.15 1.80 0.00 0.01
-0.8: 1.47 1.23 0.00 0.02
-0.6: 2.29 1.96 0.00 0.01
-0.4: 1.54 1.31 0.00 0.01
-0.2: 0.53 0.44 0.00 0.01
0.0: 0.33 0.27 0.00 0.00
0.2: 0.03 0.03 0.00 0.00
4.0: 0.19 0.05 0.12 0.00
4.2: 1.98 0.50 1.25 0.00
4.4: 1.25 0.33 0.78 0.00
4.6: 0.04 0.01 0.03 0.00
8.2: 0.03 0.00 0.00 0.02
8.4: 0.37 0.04 0.01 0.24
8.6: 0.35 0.05 0.02 0.20
8.8: 0.40 0.07 0.11 0.14
9.0: 1.17 0.26 0.61 0.11
9.2: 1.09 0.27 0.63 0.05
9.4: 0.07 0.02 0.04 0.00
9.6: 0.01 0.00 0.00 0.00
9.8: 0.01 0.00 0.00 0.00
10.0: 0.04 0.00 0.00 0.00
10.2: 0.03 0.00 0.00 0.00
10.4: 0.03 0.00 0.00 0.00
10.6: 0.11 0.01 0.00 0.04
10.8: 0.15 0.01 0.00 0.06
11.0: 0.08 0.01 0.00 0.02
11.2: 0.07 0.01 0.00 0.01
11.4: 0.12 0.01 0.00 0.02
11.6: 0.09 0.01 0.00 0.02
11.8: 0.10 0.01 0.00 0.02
12.0: 0.13 0.01 0.00 0.03
12.2: 0.18 0.02 0.00 0.06
12.4: 0.17 0.02 0.00 0.05
12.6: 0.24 0.04 0.00 0.08
12.8: 0.15 0.02 0.00 0.02
13.0: 0.12 0.02 0.00 0.01
13.2: 0.14 0.02 0.00 0.01
13.4: 0.16 0.02 0.00 0.00
13.6: 0.11 0.02 0.00 0.00
13.8: 0.17 0.02 0.00 0.00
14.0: 0.18 0.02 0.00 0.00

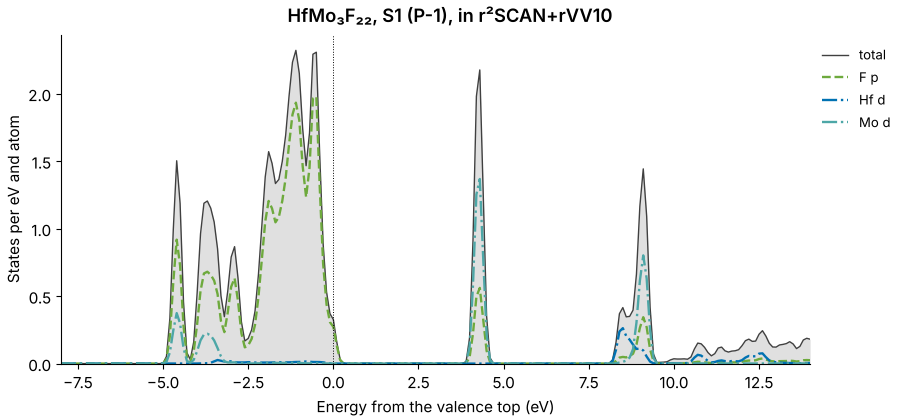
Density of states of S1, smeared by 0.1 eV. The gap on the k-mesh is 4.15 eV. The valence top has most weight on F p, and the conduction bottom on Mo d. No bands along a path were calculated for this cell of 52 atoms.

S14, an ordered state, has 52 atoms in the cell that was calculated.
Its relaxation, from the learned potential's structure, with the volume in Å³/atom, the pressure in GPa, the largest force in eV/Å and the energy in meV/atom above the last step's:
14.129 +2.10 0.548 +2.86
13.848 +2.53 0.565 +2.57
13.784 -0.19 0.076 +0.05
13.714 -0.12 0.081 +0.28
13.722 +0.03 0.031 0.00
Relaxed:
P1; a 5.203, b 7.344, c 19.264, α 100.6, β 93.0, γ 98.4
Hf 0.184 0.126 0.481
Hf 0.625 0.947 0.369
Mo 0.639 0.752 0.859
Mo 0.558 0.624 0.598
Mo 0.708 0.888 0.119
Mo 0.102 0.185 0.730
Mo 0.172 0.322 0.990
Mo 0.253 0.450 0.251
F 0.861 0.670 0.557
F 0.383 0.657 0.518
F 0.644 0.000 0.898
F 0.332 0.693 0.898
F 0.946 0.811 0.820
F 0.631 0.504 0.821
F 0.584 0.868 0.640
F 0.020 0.339 0.511
F 0.016 0.950 0.081
F 0.412 0.251 0.693
F 0.399 0.823 0.156
F 0.795 0.125 0.768
F 0.281 0.156 0.811
F 0.709 0.136 0.157
F 0.709 0.641 0.081
F 0.923 0.212 0.649
F 0.551 0.050 0.288
F 0.820 0.961 0.471
F 0.303 0.876 0.420
F 0.743 0.567 0.672
F 0.259 0.023 0.561
F 0.989 0.112 0.378
F 0.506 0.365 0.556
F 0.790 0.734 0.338
F 0.950 0.404 0.292
F 0.991 0.352 0.910
F 0.480 0.382 0.951
F 0.226 0.206 0.209
F 0.304 0.709 0.293
F 0.865 0.262 0.029
F 0.179 0.570 0.028
F 0.068 0.507 0.177
F 0.887 0.861 0.200
F 0.101 0.937 0.693
F 0.460 0.782 0.779
F 0.821 0.721 0.939
F 0.506 0.197 0.429
F 0.257 0.574 0.641
F 0.554 0.499 0.208
F 0.350 0.292 0.070
F 0.167 0.074 0.951
F 0.427 0.417 0.331
F 0.530 0.917 0.038
F 0.102 0.433 0.768
Hf has 6 F at 1.90–2.18 Å; Mo has 6 F at 1.81–1.90 Å.
By those neighbours, the Hf polyhedra share edges with one another and form chains; no two Mo share an anion. All the bonds between cations and anions together form isolated groups and chains.

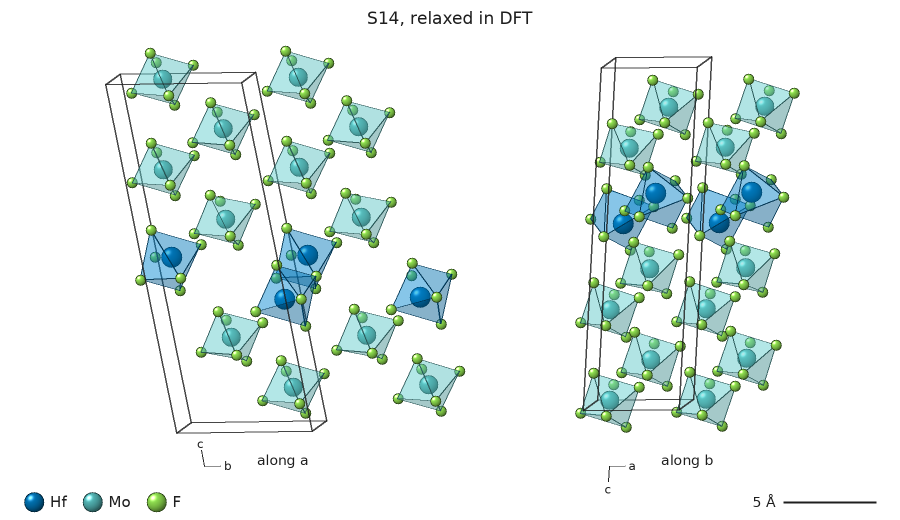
S14, relaxed in DFT, seen along a (left) and along b (right), with its conventional cell outlined. Polyhedra are drawn round Hf and Mo.

Volume 13.72 Å³/atom. Energy +3.5 meV/atom above DFT's lowest, where the learned potential had +2.6 above its own lowest of these.
On the final k-mesh, 5×3×2, the largest force is 0.031 eV/Å.
The gap is 3.55 eV, and direct to within 0.005 eV.
The valence top lies at k = (0.400, 0.000, 0.000) in the calculated cell's axes, and is 99% F p. Its inverse masses along x, y and z are 0.02, 0.02 and 0.00 per electron mass.
The conduction bottom lies at k = (-0.400, 0.333, 0.000) in the calculated cell's axes, and is 71% Mo d and 28% F p. Its inverse masses along x, y and z are 0.04, 0.02 and 0.00 per electron mass.
The relaxation and the bands in r²SCAN+rVV10 took 3640 s on 16 CPU cores (AMD EPYC).
In our DFT code, on that code's own k-mesh, r²SCAN without rVV10 gives a gap of 3.54 eV and the hybrid with 41.9% exact exchange 7.63 eV. That share is 1/ε∞, with ε∞ = 2.39 from r²SCAN's linear response for S1, since this one's own ε∞ wasn't calculated. Adding the shift gives 7.63 eV.
The density of states per eV and atom, smeared by 0.1 eV, against the energy in eV from the valence top. An orbital's share counts only what lies in the atoms' spheres. Energies with no states are left out. Columns: total, F p, Mo d, Hf d.
-5.6: 0.04 0.02 0.01 0.00
-5.4: 0.40 0.25 0.10 0.00
-5.2: 0.77 0.47 0.19 0.00
-5.0: 0.99 0.61 0.25 0.00
-4.8: 0.12 0.08 0.03 0.00
-4.6: 0.35 0.20 0.06 0.00
-4.4: 1.05 0.59 0.19 0.00
-4.2: 0.93 0.52 0.17 0.00
-4.0: 0.81 0.46 0.15 0.00
-3.8: 0.49 0.31 0.06 0.00
-3.6: 0.28 0.20 0.01 0.00
-3.4: 0.63 0.46 0.01 0.01
-3.2: 0.51 0.36 0.00 0.02
-3.0: 0.46 0.33 0.00 0.02
-2.8: 0.59 0.44 0.00 0.01
-2.6: 1.02 0.77 0.00 0.01
-2.4: 1.38 1.06 0.01 0.01
-2.2: 1.41 1.11 0.01 0.01
-2.0: 1.52 1.23 0.01 0.01
-1.8: 1.66 1.36 0.01 0.01
-1.6: 1.98 1.65 0.01 0.01
-1.4: 1.81 1.53 0.00 0.01
-1.2: 1.44 1.23 0.00 0.02
-1.0: 2.00 1.71 0.00 0.01
-0.8: 0.80 0.67 0.00 0.01
-0.6: 0.47 0.39 0.00 0.01
-0.4: 0.43 0.35 0.00 0.01
-0.2: 0.59 0.48 0.00 0.01
0.0: 0.42 0.35 0.00 0.00
0.2: 0.02 0.02 0.00 0.00
3.4: 0.13 0.03 0.08 0.00
3.6: 1.00 0.25 0.63 0.00
3.8: 1.77 0.45 1.11 0.00
4.0: 0.56 0.15 0.35 0.00
4.2: 0.01 0.00 0.00 0.00
7.8: 0.08 0.02 0.04 0.01
8.0: 0.29 0.06 0.14 0.04
8.2: 0.18 0.02 0.02 0.09
8.4: 0.43 0.08 0.13 0.15
8.6: 1.19 0.27 0.62 0.12
8.8: 0.81 0.19 0.42 0.09
9.0: 0.21 0.03 0.03 0.11
9.2: 0.09 0.01 0.01 0.05
9.4: 0.12 0.02 0.01 0.07
9.6: 0.08 0.01 0.00 0.04
9.8: 0.04 0.00 0.00 0.01
10.0: 0.03 0.00 0.00 0.00
10.2: 0.03 0.00 0.00 0.00
10.4: 0.11 0.01 0.00 0.04
10.6: 0.20 0.02 0.00 0.08
10.8: 0.10 0.01 0.00 0.03
11.0: 0.09 0.01 0.00 0.01
11.2: 0.11 0.01 0.00 0.02
11.4: 0.09 0.01 0.00 0.01
11.6: 0.11 0.01 0.00 0.02
11.8: 0.17 0.02 0.00 0.04
12.0: 0.18 0.02 0.00 0.05
12.2: 0.23 0.03 0.00 0.07
12.4: 0.24 0.04 0.00 0.07
12.6: 0.14 0.02 0.00 0.03
12.8: 0.11 0.01 0.00 0.01
13.0: 0.18 0.02 0.00 0.01
13.2: 0.19 0.03 0.00 0.01
13.4: 0.16 0.02 0.00 0.00
13.6: 0.17 0.02 0.00 0.00
13.8: 0.19 0.03 0.00 0.00
14.0: 0.23 0.03 0.00 0.00

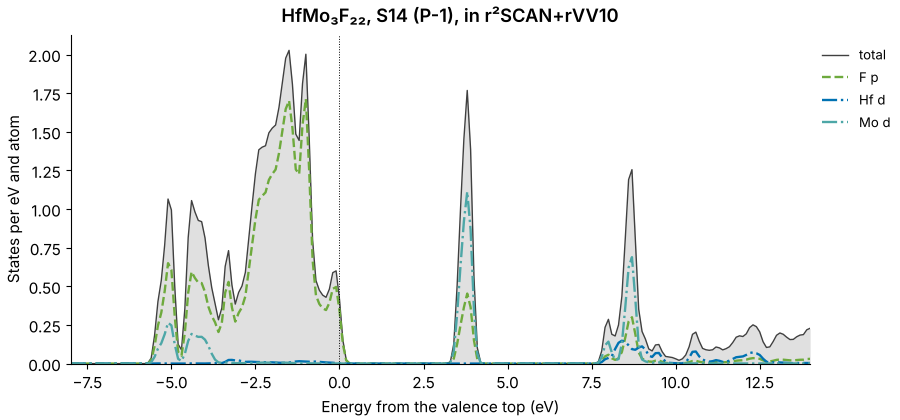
Density of states of S14, smeared by 0.1 eV. The gap on the k-mesh is 3.55 eV. The valence top has most weight on F p, and the conduction bottom on Mo d. No bands along a path were calculated for this cell of 52 atoms.

S15, an ordered state, has 52 atoms in the cell that was calculated.
Its relaxation, from the learned potential's structure, with the volume in Å³/atom, the pressure in GPa, the largest force in eV/Å and the energy in meV/atom above the last step's:
14.210 +2.13 0.690 +3.33
13.928 +2.47 0.708 +2.87
13.639 +0.01 0.034 0.00
Relaxed:
P-1; a 4.962, b 9.662, c 14.794, α 90.3, β 90.3, γ 90.5
Hf 2i 0.249 0.040 0.426
Mo 2i 0.750 0.435 0.637
Mo 2i 0.743 0.164 0.176
Mo 2i 0.244 0.301 0.908
F 2i 0.096 0.364 0.013
F 2i 0.451 0.595 0.070
F 2i 0.556 0.942 0.848
F 2i 0.103 0.628 0.469
F 2i 0.602 0.580 0.575
F 2i 0.921 0.803 0.623
F 2i 0.957 0.729 0.803
F 2i 0.398 0.501 0.258
F 2i 0.922 0.917 0.442
F 2i 0.391 0.239 0.802
F 2i 0.419 0.881 0.514
F 2i 0.414 0.952 0.326
F 2i 0.058 0.804 0.114
F 2i 0.896 0.288 0.697
F 2i 0.894 0.099 0.072
F 2i 0.898 0.021 0.239
F 2i 0.446 0.331 0.614
F 2i 0.591 0.310 0.117
F 2i 0.588 0.222 0.282
F 2i 0.058 0.535 0.660
F 2i 0.394 0.156 0.968
F 2i 0.906 0.553 0.153
Hf has 6 F at 1.88–2.20 Å; Mo has 6 F at 1.83–1.84 Å.
By those neighbours, the Hf polyhedra share edges with one another and form chains; no two Mo share an anion. All the bonds between cations and anions together form isolated groups and chains.

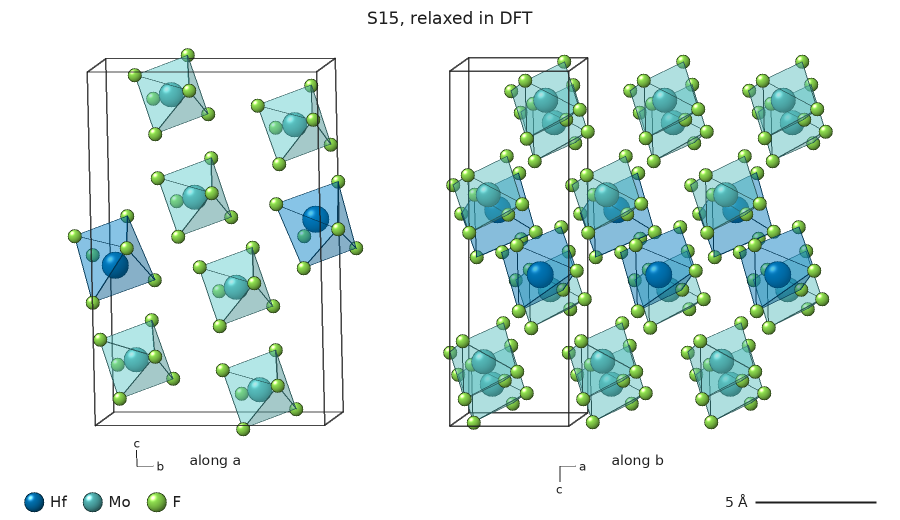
S15, relaxed in DFT, seen along a (left) and along b (right), with its conventional cell outlined. Polyhedra are drawn round Hf and Mo.

Volume 13.64 Å³/atom. Energy +3.2 meV/atom above DFT's lowest, where the learned potential had +2.6 above its own lowest of these.
On the final k-mesh, 5×3×2, the largest force is 0.032 eV/Å.
The gap is 4.15 eV, and the smallest direct one 4.15 eV.
The valence top lies at k = (0.400, 0.000, 0.000) in the calculated cell's axes, and is 99% F p. Its inverse masses along x, y and z are 0.02, 0.07 and 0.01 per electron mass.
The conduction bottom lies at k = (0.000, 0.000, 0.000) in the calculated cell's axes, and is 74% Mo d and 25% F p. Its inverse masses along x, y and z are 0.07, 0.13 and 0.01 per electron mass.
The relaxation and the bands in r²SCAN+rVV10 took 1691 s on 16 CPU cores (AMD EPYC).
In our DFT code, on that code's own k-mesh, r²SCAN without rVV10 gives a gap of 4.13 eV and the hybrid with 41.9% exact exchange 8.22 eV. That share is 1/ε∞, with ε∞ = 2.39 from r²SCAN's linear response for S1, since this one's own ε∞ wasn't calculated. Adding the shift gives 8.24 eV.
The density of states per eV and atom, smeared by 0.1 eV, against the energy in eV from the valence top. An orbital's share counts only what lies in the atoms' spheres. Energies with no states are left out. Columns: total, F p, Mo d, Hf d.
-4.8: 0.26 0.16 0.07 0.00
-4.6: 1.46 0.89 0.36 0.00
-4.4: 0.57 0.35 0.14 0.00
-4.2: 0.05 0.03 0.01 0.00
-4.0: 0.56 0.31 0.10 0.00
-3.8: 1.08 0.61 0.20 0.00
-3.6: 1.14 0.65 0.21 0.01
-3.4: 0.88 0.53 0.12 0.02
-3.2: 0.33 0.22 0.02 0.02
-3.0: 0.78 0.56 0.01 0.02
-2.8: 0.69 0.50 0.01 0.01
-2.6: 0.16 0.12 0.00 0.01
-2.4: 0.25 0.18 0.00 0.01
-2.2: 0.61 0.46 0.00 0.01
-2.0: 1.37 1.04 0.00 0.01
-1.8: 1.46 1.13 0.01 0.01
-1.6: 1.33 1.06 0.00 0.01
-1.4: 1.77 1.44 0.01 0.01
-1.2: 2.20 1.82 0.01 0.01
-1.0: 2.18 1.83 0.00 0.01
-0.8: 1.52 1.28 0.00 0.02
-0.6: 2.25 1.93 0.00 0.01
-0.4: 1.45 1.23 0.00 0.01
-0.2: 0.63 0.52 0.00 0.01
0.0: 0.37 0.30 0.00 0.00
0.2: 0.03 0.02 0.00 0.00
4.0: 0.18 0.04 0.12 0.00
4.2: 1.89 0.47 1.20 0.00
4.4: 1.34 0.35 0.84 0.00
4.6: 0.05 0.01 0.03 0.00
8.2: 0.02 0.00 0.00 0.01
8.4: 0.33 0.04 0.01 0.21
8.6: 0.34 0.04 0.02 0.20
8.8: 0.43 0.08 0.11 0.16
9.0: 1.07 0.24 0.55 0.12
9.2: 1.18 0.29 0.68 0.06
9.4: 0.10 0.02 0.06 0.00
9.6: 0.01 0.00 0.00 0.00
9.8: 0.02 0.00 0.00 0.00
10.0: 0.03 0.00 0.00 0.00
10.2: 0.05 0.00 0.00 0.00
10.4: 0.03 0.00 0.00 0.01
10.6: 0.11 0.01 0.00 0.04
10.8: 0.14 0.01 0.00 0.06
11.0: 0.08 0.01 0.00 0.02
11.2: 0.09 0.01 0.00 0.01
11.4: 0.12 0.01 0.00 0.02
11.6: 0.09 0.01 0.00 0.02
11.8: 0.10 0.01 0.00 0.02
12.0: 0.10 0.01 0.00 0.03
12.2: 0.19 0.02 0.00 0.06
12.4: 0.18 0.02 0.00 0.05
12.6: 0.25 0.04 0.00 0.08
12.8: 0.16 0.02 0.00 0.03
13.0: 0.10 0.01 0.00 0.01
13.2: 0.13 0.02 0.00 0.01
13.4: 0.15 0.02 0.00 0.00
13.6: 0.16 0.02 0.00 0.00
13.8: 0.16 0.02 0.00 0.00
14.0: 0.21 0.03 0.00 0.00

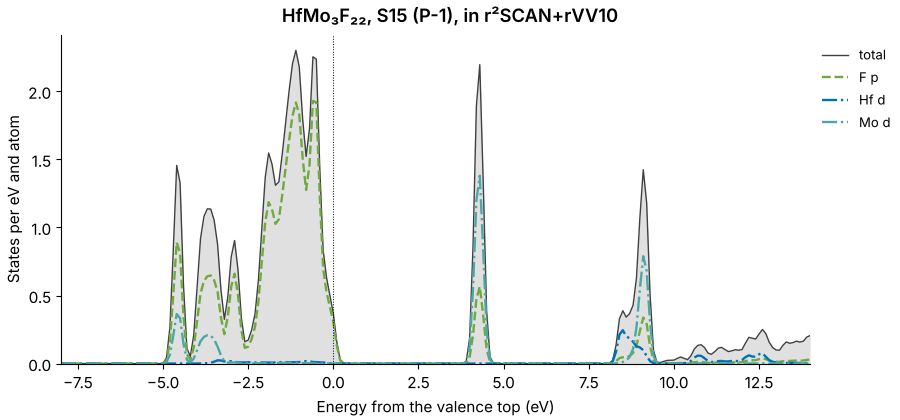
Density of states of S15, smeared by 0.1 eV. The gap on the k-mesh is 4.15 eV. The valence top has most weight on F p, and the conduction bottom on Mo d. No bands along a path were calculated for this cell of 52 atoms.

S16, an ordered state, has 52 atoms in the cell that was calculated.
Its relaxation, from the learned potential's structure, with the volume in Å³/atom, the pressure in GPa, the largest force in eV/Å and the energy in meV/atom above the last step's:
14.345 +2.11 0.536 +3.06
14.060 +2.44 0.552 +2.66
13.818 +0.01 0.030 0.00
Relaxed:
P1; a 4.970, b 9.428, c 16.312, α 78.0, β 81.8, γ 74.8
Hf 0.749 0.256 0.534
Hf 0.112 0.462 0.603
Mo 0.048 0.069 0.133
Mo 0.498 0.916 0.397
Mo 0.587 0.227 0.872
Mo 0.275 0.491 0.264
Mo 0.815 0.649 0.003
Mo 0.365 0.802 0.739
F 0.143 0.037 0.401
F 0.423 0.848 0.307
F 0.946 0.910 0.204
F 0.686 0.179 0.144
F 0.410 0.959 0.123
F 0.150 0.229 0.063
F 0.572 0.984 0.487
F 0.852 0.796 0.392
F 0.950 0.118 0.859
F 0.637 0.383 0.252
F 0.225 0.335 0.884
F 0.912 0.600 0.276
F 0.375 0.652 0.195
F 0.516 0.165 0.780
F 0.667 0.286 0.964
F 0.174 0.329 0.331
F 0.028 0.386 0.495
F 0.215 0.453 0.711
F 0.833 0.333 0.642
F 0.647 0.264 0.425
F 0.870 0.651 0.570
F 0.388 0.238 0.604
F 0.472 0.480 0.533
F 0.991 0.067 0.566
F 0.010 0.922 0.744
F 0.891 0.712 0.094
F 0.177 0.539 0.992
F 0.440 0.870 0.829
F 0.290 0.734 0.650
F 0.453 0.759 0.014
F 0.713 0.489 0.073
F 0.244 0.651 0.812
F 0.688 0.389 0.804
F 0.346 0.553 0.356
F 0.125 0.133 0.224
F 0.973 0.005 0.042
F 0.365 0.769 0.469
F 0.619 0.067 0.324
F 0.720 0.681 0.735
F 0.736 0.586 0.912
F 0.917 0.809 0.933
F 0.497 0.950 0.667
F 0.488 0.066 0.941
F 0.196 0.432 0.172
Hf has 6 F at 1.89–2.20 Å; Mo has 6 F at 1.82–1.84 Å.
By those neighbours, the Hf polyhedra share edges with one another and form chains; no two Mo share an anion. All the bonds between cations and anions together form isolated groups and chains.

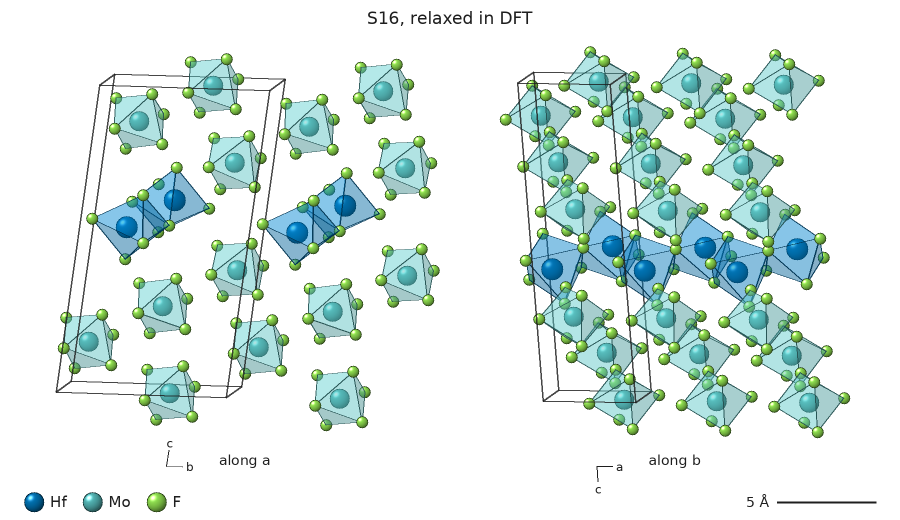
S16, relaxed in DFT, seen along a (left) and along b (right), with its conventional cell outlined. Polyhedra are drawn round Hf and Mo.

Volume 13.82 Å³/atom. Energy +4.2 meV/atom above DFT's lowest, where the learned potential had +2.8 above its own lowest of these.
On the final k-mesh, 5×3×2, the largest force is 0.028 eV/Å.
The gap is 4.19 eV, and direct to within 0.005 eV.
The valence top lies at k = (0.000, 0.000, 0.000) in the calculated cell's axes, and is 98% F p, 2-fold degenerate or nearly so. Its inverse masses along x, y and z, as a mean over those bands, are 0.02, 0.02 and -0.01 per electron mass.
The conduction bottom lies at k = (-0.400, 0.333, 0.000) in the calculated cell's axes, and is 72% Mo d and 27% F p. Its inverse masses along x, y and z are 0.12, 0.00 and 0.02 per electron mass.
The relaxation and the bands in r²SCAN+rVV10 took 11600 s on 16 CPU cores (AMD EPYC).
In our DFT code, on that code's own k-mesh, r²SCAN without rVV10 gives a gap of 4.16 eV and the hybrid with 41.9% exact exchange 8.25 eV. That share is 1/ε∞, with ε∞ = 2.39 from r²SCAN's linear response for S1, since this one's own ε∞ wasn't calculated. Adding the shift gives 8.27 eV.
The density of states per eV and atom, smeared by 0.1 eV, against the energy in eV from the valence top. An orbital's share counts only what lies in the atoms' spheres. Energies with no states are left out. Columns: total, F p, Mo d, Hf d.
-4.8: 0.20 0.12 0.05 0.00
-4.6: 1.10 0.67 0.27 0.00
-4.4: 0.96 0.59 0.24 0.00
-4.2: 0.06 0.04 0.01 0.00
-4.0: 0.25 0.14 0.04 0.00
-3.8: 1.04 0.59 0.19 0.00
-3.6: 1.27 0.72 0.22 0.01
-3.4: 1.05 0.63 0.15 0.03
-3.2: 0.44 0.28 0.04 0.01
-3.0: 0.57 0.41 0.01 0.01
-2.8: 0.78 0.57 0.01 0.01
-2.6: 0.26 0.19 0.00 0.01
-2.4: 0.19 0.14 0.00 0.01
-2.2: 0.48 0.36 0.00 0.01
-2.0: 1.14 0.86 0.00 0.01
-1.8: 1.52 1.17 0.01 0.01
-1.6: 1.35 1.07 0.01 0.01
-1.4: 1.56 1.26 0.01 0.01
-1.2: 2.06 1.70 0.01 0.01
-1.0: 2.31 1.92 0.01 0.02
-0.8: 1.75 1.47 0.00 0.01
-0.6: 1.77 1.51 0.00 0.01
-0.4: 2.11 1.81 0.00 0.01
-0.2: 0.78 0.65 0.00 0.01
0.0: 0.35 0.29 0.00 0.00
0.2: 0.03 0.03 0.00 0.00
4.0: 0.07 0.02 0.04 0.00
4.2: 1.22 0.30 0.78 0.00
4.4: 1.89 0.49 1.19 0.00
4.6: 0.28 0.08 0.18 0.00
8.2: 0.03 0.00 0.00 0.02
8.4: 0.35 0.04 0.01 0.22
8.6: 0.38 0.05 0.02 0.22
8.8: 0.29 0.05 0.06 0.13
9.0: 0.69 0.15 0.34 0.09
9.2: 1.34 0.32 0.76 0.07
9.4: 0.38 0.09 0.22 0.01
9.6: 0.02 0.00 0.00 0.00
9.8: 0.03 0.00 0.00 0.00
10.0: 0.04 0.00 0.00 0.00
10.2: 0.02 0.00 0.00 0.00
10.4: 0.05 0.01 0.00 0.02
10.6: 0.14 0.01 0.00 0.06
10.8: 0.10 0.01 0.00 0.03
11.0: 0.09 0.01 0.00 0.01
11.2: 0.10 0.01 0.00 0.02
11.4: 0.10 0.01 0.00 0.02
11.6: 0.10 0.01 0.00 0.02
11.8: 0.09 0.01 0.00 0.02
12.0: 0.14 0.01 0.00 0.03
12.2: 0.19 0.03 0.00 0.06
12.4: 0.21 0.03 0.00 0.07
12.6: 0.22 0.03 0.00 0.05
12.8: 0.16 0.02 0.00 0.02
13.0: 0.11 0.01 0.00 0.01
13.2: 0.12 0.02 0.00 0.01
13.4: 0.17 0.02 0.00 0.01
13.6: 0.17 0.02 0.00 0.00
13.8: 0.18 0.02 0.00 0.00
14.0: 0.18 0.02 0.00 0.00

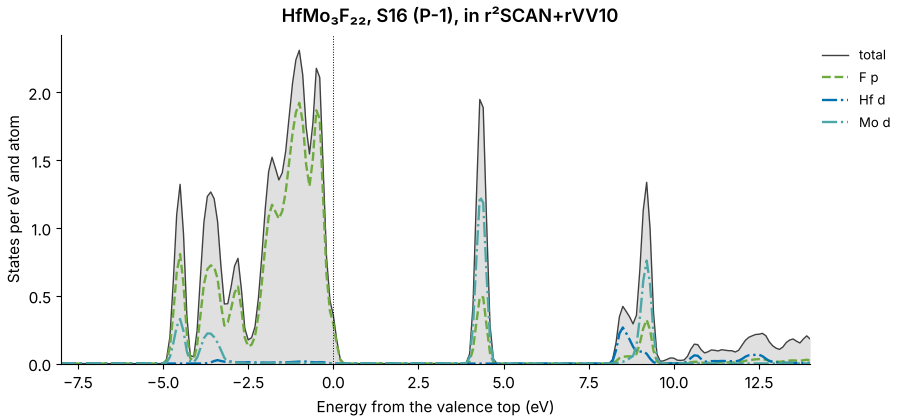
Density of states of S16, smeared by 0.1 eV. The gap on the k-mesh is 4.19 eV. The valence top has most weight on F p, and the conduction bottom on Mo d. No bands along a path were calculated for this cell of 52 atoms.

S2, an ordered state, has 52 atoms in the cell that was calculated.
Its relaxation, from the learned potential's structure, with the volume in Å³/atom, the pressure in GPa, the largest force in eV/Å and the energy in meV/atom above the last step's:
14.028 +2.11 0.531 +3.17
13.750 +2.50 0.550 +2.74
13.546 -0.05 0.029 0.00
Relaxed:
P1; a 5.008, b 12.181, c 12.401, α 111.4, β 90.4, γ 90.1
Hf 0.319 0.087 0.968
Hf 0.820 0.938 0.042
Mo 0.819 0.876 0.572
Mo 0.820 0.335 0.843
Mo 0.320 0.149 0.438
Mo 0.319 0.690 0.166
Mo 0.320 0.604 0.707
Mo 0.819 0.422 0.303
F 0.474 0.458 0.662
F 0.123 0.484 0.386
F 0.019 0.626 0.082
F 0.460 0.001 0.398
F 0.968 0.893 0.444
F 0.676 0.483 0.889
F 0.985 0.790 0.978
F 0.620 0.751 0.252
F 0.175 0.297 0.481
F 0.657 0.939 0.178
F 0.483 0.086 0.831
F 0.149 0.038 0.106
F 0.154 0.236 0.031
F 0.520 0.356 0.217
F 0.970 0.188 0.803
F 0.120 0.939 0.657
F 0.171 0.751 0.752
F 0.673 0.858 0.699
F 0.667 0.313 0.968
F 0.121 0.399 0.927
F 0.965 0.729 0.528
F 0.514 0.814 0.490
F 0.520 0.275 0.757
F 0.968 0.352 0.716
F 0.679 0.024 0.612
F 0.649 0.111 0.069
F 0.463 0.543 0.120
F 0.171 0.674 0.294
F 0.020 0.087 0.353
F 0.467 0.168 0.311
F 0.473 0.713 0.042
F 0.170 0.837 0.207
F 0.172 0.133 0.566
F 0.625 0.212 0.520
F 0.178 0.579 0.832
F 0.619 0.670 0.793
F 0.968 0.275 0.258
F 0.674 0.402 0.430
F 0.018 0.541 0.623
F 0.466 0.624 0.580
F 0.960 0.446 0.177
F 0.666 0.568 0.348
F 0.990 0.988 0.904
F 0.490 0.914 0.941
Hf has 6 F at 1.88–2.19 Å; Mo has 6 F at 1.83–1.84 Å.
By those neighbours, the Hf polyhedra share edges with one another and form chains; no two Mo share an anion. All the bonds between cations and anions together form isolated groups and chains.

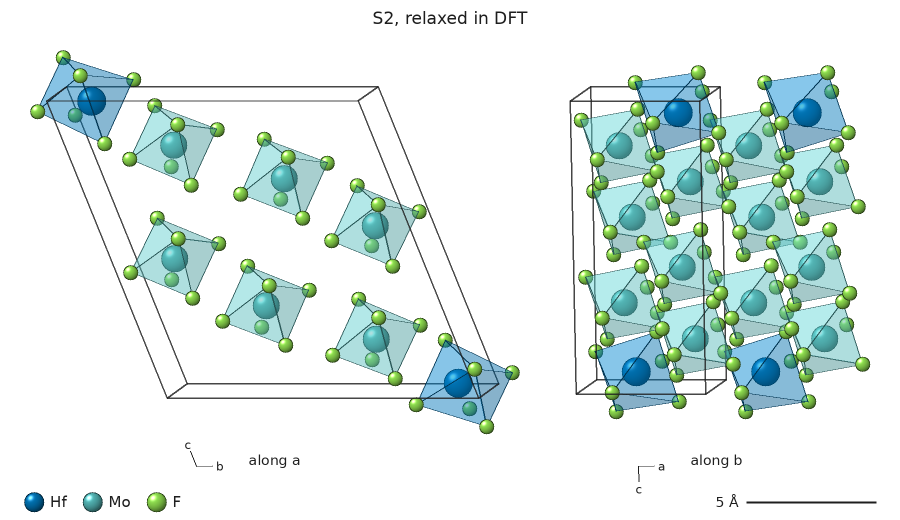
S2, relaxed in DFT, seen along a (left) and along b (right), with its conventional cell outlined. Polyhedra are drawn round Hf and Mo.

Volume 13.55 Å³/atom. Energy +0.2 meV/atom above DFT's lowest, where the learned potential had +0.1 above its own lowest of these.
On the final k-mesh, 5×2×2, the largest force is 0.027 eV/Å.
The gap is 4.15 eV, and the smallest direct one 4.16 eV.
The valence top lies at k = (0.400, 0.000, 0.500) in the calculated cell's axes, and is 99% F p. Its inverse masses along x, y and z are 0.02, 0.02 and 0.02 per electron mass.
The conduction bottom lies at k = (0.000, 0.000, 0.000) in the calculated cell's axes, and is 73% Mo d and 26% F p. Its inverse masses along x, y and z are 0.08, 0.04 and 0.07 per electron mass.
The relaxation and the bands in r²SCAN+rVV10 took 2587 s on 16 CPU cores (AMD EPYC).
In our DFT code, on that code's own k-mesh, r²SCAN without rVV10 gives a gap of 4.14 eV and the hybrid with 41.9% exact exchange 8.22 eV. That share is 1/ε∞, with ε∞ = 2.39 from r²SCAN's linear response for S1, since this one's own ε∞ wasn't calculated. Adding the shift gives 8.24 eV.
The bands nearest the valence top, in eV from it:
Γ: -0.43 -0.42 -0.31 -0.28 -0.27 -0.27 -0.01 -0.01 4.16 4.18 4.21 4.22 4.23 4.24 4.27 4.27
X: -0.43 -0.41 -0.29 -0.28 -0.27 -0.27 -0.02 -0.01 4.16 4.18 4.21 4.22 4.24 4.25 4.26 4.28
Y: -0.42 -0.41 -0.33 -0.32 -0.22 -0.22 -0.01 0.00 4.18 4.19 4.19 4.20 4.22 4.24 4.25 4.25
Z: -0.42 -0.40 -0.30 -0.28 -0.27 -0.27 -0.01 -0.01 4.17 4.19 4.20 4.20 4.23 4.25 4.28 4.29
R_2: -0.43 -0.41 -0.32 -0.32 -0.22 -0.21 -0.01 0.00 4.17 4.17 4.19 4.20 4.23 4.23 4.26 4.26
T_2: -0.42 -0.41 -0.32 -0.32 -0.22 -0.22 -0.01 0.00 4.18 4.18 4.19 4.20 4.23 4.23 4.23 4.24
U_2: -0.42 -0.42 -0.30 -0.28 -0.27 -0.27 -0.02 -0.01 4.17 4.19 4.19 4.21 4.24 4.26 4.26 4.27
V_2: -0.43 -0.42 -0.32 -0.32 -0.22 -0.22 -0.01 0.00 4.17 4.18 4.19 4.20 4.22 4.23 4.25 4.26
0.2 of the way from Γ to X: -0.42 -0.42 -0.31 -0.28 -0.27 -0.27 -0.01 -0.01 4.16 4.18 4.21 4.22 4.24 4.24 4.27 4.27
0.4 of the way from Γ to X: -0.42 -0.41 -0.30 -0.28 -0.27 -0.27 -0.02 -0.01 4.16 4.18 4.21 4.22 4.24 4.24 4.27 4.27
0.6 of the way from Γ to X: -0.42 -0.41 -0.30 -0.28 -0.27 -0.27 -0.02 -0.01 4.17 4.17 4.21 4.22 4.24 4.25 4.26 4.28
0.8 of the way from Γ to X: -0.43 -0.41 -0.29 -0.28 -0.27 -0.27 -0.02 -0.01 4.17 4.18 4.21 4.22 4.24 4.25 4.26 4.28
0.2 of the way from Y to Γ: -0.42 -0.41 -0.34 -0.30 -0.22 -0.21 -0.01 0.00 4.18 4.20 4.20 4.21 4.22 4.25 4.25 4.26
0.4 of the way from Y to Γ: -0.41 -0.40 -0.36 -0.29 -0.23 -0.22 -0.01 0.00 4.18 4.21 4.22 4.22 4.23 4.26 4.26 4.27
0.6 of the way from Y to Γ: -0.42 -0.40 -0.34 -0.29 -0.23 -0.23 -0.01 -0.01 4.18 4.20 4.22 4.23 4.25 4.25 4.27 4.27
0.8 of the way from Y to Γ: -0.43 -0.41 -0.31 -0.30 -0.26 -0.24 -0.01 -0.01 4.17 4.18 4.22 4.22 4.24 4.25 4.27 4.28
0.2 of the way from Γ to Z: -0.43 -0.41 -0.31 -0.28 -0.27 -0.27 -0.01 -0.01 4.16 4.18 4.21 4.22 4.23 4.25 4.27 4.28
0.4 of the way from Γ to Z: -0.42 -0.41 -0.30 -0.28 -0.27 -0.27 -0.01 -0.01 4.17 4.18 4.21 4.21 4.23 4.25 4.27 4.28
0.6 of the way from Γ to Z: -0.42 -0.40 -0.30 -0.28 -0.27 -0.27 -0.01 -0.01 4.17 4.18 4.21 4.21 4.23 4.25 4.28 4.28
0.8 of the way from Γ to Z: -0.42 -0.40 -0.30 -0.28 -0.27 -0.27 -0.01 -0.01 4.17 4.19 4.20 4.20 4.23 4.25 4.28 4.29
0.2 of the way from R_2 to Γ: -0.42 -0.41 -0.34 -0.30 -0.22 -0.21 -0.01 0.00 4.18 4.18 4.19 4.21 4.23 4.24 4.25 4.27
0.4 of the way from R_2 to Γ: -0.42 -0.40 -0.35 -0.29 -0.23 -0.21 -0.01 0.00 4.18 4.20 4.21 4.22 4.23 4.25 4.26 4.27
0.6 of the way from R_2 to Γ: -0.42 -0.40 -0.34 -0.29 -0.23 -0.23 -0.01 -0.01 4.18 4.20 4.22 4.24 4.24 4.26 4.27 4.27
0.8 of the way from R_2 to Γ: -0.42 -0.41 -0.31 -0.30 -0.26 -0.24 -0.01 -0.01 4.17 4.18 4.22 4.22 4.23 4.25 4.27 4.28
0.2 of the way from Γ to T_2: -0.43 -0.41 -0.31 -0.30 -0.26 -0.24 -0.01 -0.01 4.17 4.18 4.22 4.22 4.23 4.25 4.27 4.28
0.4 of the way from Γ to T_2: -0.42 -0.40 -0.34 -0.29 -0.23 -0.23 -0.01 -0.01 4.18 4.19 4.22 4.23 4.24 4.26 4.27 4.28
0.6 of the way from Γ to T_2: -0.41 -0.40 -0.35 -0.30 -0.23 -0.22 -0.01 0.00 4.18 4.21 4.22 4.22 4.23 4.26 4.26 4.27
0.8 of the way from Γ to T_2: -0.42 -0.41 -0.34 -0.31 -0.22 -0.21 -0.01 0.00 4.18 4.19 4.20 4.21 4.23 4.24 4.24 4.25
0.2 of the way from U_2 to Γ: -0.42 -0.42 -0.30 -0.28 -0.27 -0.27 -0.02 -0.01 4.17 4.18 4.20 4.21 4.24 4.25 4.26 4.27
0.4 of the way from U_2 to Γ: -0.42 -0.41 -0.30 -0.28 -0.27 -0.27 -0.02 -0.01 4.17 4.18 4.20 4.21 4.24 4.25 4.26 4.28
0.6 of the way from U_2 to Γ: -0.42 -0.41 -0.30 -0.28 -0.27 -0.27 -0.02 -0.01 4.17 4.18 4.21 4.22 4.23 4.25 4.27 4.28
0.8 of the way from U_2 to Γ: -0.42 -0.41 -0.31 -0.28 -0.27 -0.27 -0.01 -0.01 4.16 4.18 4.21 4.22 4.23 4.25 4.27 4.28
0.2 of the way from Γ to V_2: -0.43 -0.41 -0.30 -0.30 -0.26 -0.24 -0.01 -0.01 4.17 4.18 4.22 4.22 4.24 4.25 4.27 4.28
0.4 of the way from Γ to V_2: -0.43 -0.40 -0.33 -0.29 -0.23 -0.23 -0.01 -0.01 4.18 4.20 4.22 4.24 4.25 4.25 4.26 4.28
0.6 of the way from Γ to V_2: -0.41 -0.40 -0.35 -0.30 -0.23 -0.21 -0.01 0.00 4.18 4.21 4.22 4.22 4.23 4.25 4.26 4.27
0.8 of the way from Γ to V_2: -0.42 -0.40 -0.34 -0.31 -0.23 -0.21 -0.01 0.00 4.18 4.19 4.20 4.20 4.22 4.23 4.25 4.27
The density of states per eV and atom, smeared by 0.1 eV, against the energy in eV from the valence top. An orbital's share counts only what lies in the atoms' spheres. Energies with no states are left out. Columns: total, F p, Mo d, Hf d.
-4.8: 0.23 0.14 0.06 0.00
-4.6: 1.46 0.89 0.36 0.00
-4.4: 0.60 0.37 0.15 0.00
-4.2: 0.03 0.01 0.01 0.00
-4.0: 0.43 0.24 0.08 0.00
-3.8: 1.14 0.64 0.21 0.00
-3.6: 1.20 0.69 0.22 0.01
-3.4: 0.93 0.56 0.13 0.03
-3.2: 0.32 0.21 0.02 0.01
-3.0: 0.76 0.55 0.01 0.02
-2.8: 0.70 0.51 0.01 0.01
-2.6: 0.18 0.13 0.00 0.01
-2.4: 0.23 0.17 0.00 0.01
-2.2: 0.60 0.44 0.00 0.01
-2.0: 1.30 0.99 0.00 0.01
-1.8: 1.54 1.19 0.01 0.01
-1.6: 1.35 1.07 0.01 0.01
-1.4: 1.64 1.33 0.01 0.01
-1.2: 2.21 1.82 0.01 0.01
-1.0: 2.25 1.88 0.00 0.01
-0.8: 1.45 1.22 0.00 0.02
-0.6: 2.19 1.87 0.00 0.01
-0.4: 1.74 1.48 0.00 0.01
-0.2: 0.56 0.46 0.00 0.01
0.0: 0.33 0.27 0.00 0.00
0.2: 0.03 0.03 0.00 0.00
4.0: 0.12 0.03 0.08 0.00
4.2: 1.73 0.43 1.10 0.00
4.4: 1.54 0.40 0.96 0.00
4.6: 0.07 0.02 0.05 0.00
8.2: 0.03 0.00 0.00 0.02
8.4: 0.36 0.04 0.01 0.23
8.6: 0.34 0.04 0.02 0.20
8.8: 0.36 0.06 0.08 0.15
9.0: 1.05 0.24 0.54 0.11
9.2: 1.22 0.30 0.71 0.05
9.4: 0.11 0.03 0.07 0.00
9.8: 0.02 0.00 0.00 0.00
10.0: 0.02 0.00 0.00 0.00
10.2: 0.05 0.00 0.00 0.00
10.4: 0.03 0.00 0.00 0.00
10.6: 0.10 0.01 0.00 0.04
10.8: 0.13 0.01 0.00 0.06
11.0: 0.08 0.01 0.00 0.02
11.2: 0.08 0.01 0.00 0.01
11.4: 0.12 0.01 0.00 0.02
11.6: 0.08 0.01 0.00 0.01
11.8: 0.09 0.01 0.00 0.02
12.0: 0.15 0.01 0.00 0.03
12.2: 0.17 0.02 0.00 0.05
12.4: 0.18 0.03 0.00 0.06
12.6: 0.22 0.03 0.00 0.07
12.8: 0.16 0.02 0.00 0.03
13.0: 0.14 0.02 0.00 0.01
13.2: 0.12 0.02 0.00 0.01
13.4: 0.17 0.02 0.00 0.00
13.6: 0.15 0.02 0.00 0.00
13.8: 0.16 0.02 0.00 0.00
14.0: 0.16 0.02 0.00 0.00

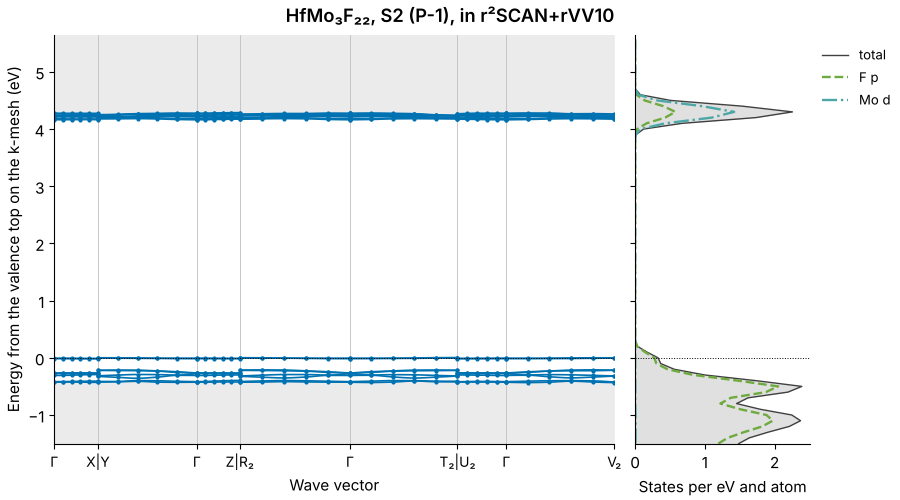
Bands and density of states of S2, in its cell of 52 atoms. The gap is 4.15 eV and indirect. The valence top lies at k = (0.40, 0.00, 0.50) in the calculated cell's axes with most weight on F p, and the conduction bottom at Γ with most on Mo d. Dots are calculated levels and lines join them in order of energy; only 16 bands round the valence top were kept, and any others lie in the grey areas.

S231, an ordered state, has 52 atoms in the cell that was calculated.
Relaxed:
P1; a 4.975, b 8.383, c 18.513, α 85.3, β 86.8, γ 89.9
Hf 0.653 0.430 0.633
Hf 0.152 0.708 0.633
Mo 0.421 0.909 0.131
Mo 0.375 0.866 0.381
Mo 0.792 0.276 0.884
Mo 0.920 0.410 0.131
Mo 0.875 0.364 0.381
Mo 0.291 0.778 0.883
F 0.478 0.273 0.698
F 0.968 0.491 0.689
F 0.759 0.245 0.188
F 0.667 0.853 0.437
F 0.709 0.897 0.188
F 0.586 0.376 0.324
F 0.258 0.745 0.189
F 0.665 0.127 0.828
F 0.420 0.611 0.941
F 0.838 0.301 0.568
F 0.131 0.920 0.074
F 0.216 0.015 0.436
F 0.648 0.436 0.824
F 0.604 0.782 0.827
F 0.976 0.772 0.939
F 0.085 0.874 0.324
F 0.083 0.266 0.073
F 0.210 0.705 0.441
F 0.540 0.026 0.322
F 0.260 0.053 0.188
F 0.338 0.511 0.577
F 0.148 0.639 0.824
F 0.435 0.919 0.942
F 0.336 0.861 0.569
F 0.581 0.764 0.073
F 0.042 0.225 0.322
F 0.209 0.400 0.188
F 0.528 0.717 0.324
F 0.757 0.553 0.188
F 0.166 0.948 0.827
F 0.923 0.426 0.940
F 0.468 0.625 0.689
F 0.629 0.419 0.074
F 0.167 0.356 0.437
F 0.977 0.839 0.699
F 0.104 0.291 0.827
F 0.477 0.266 0.940
F 0.709 0.503 0.441
F 0.584 0.073 0.073
F 0.716 0.195 0.436
F 0.028 0.533 0.324
F 0.081 0.574 0.073
F 0.837 0.647 0.577
F 0.936 0.117 0.943
Hf has 6 F at 1.88–2.20 Å; Mo has 6 F at 1.83–1.84 Å.
By those neighbours, the Hf polyhedra share edges with one another and form chains; no two Mo share an anion. All the bonds between cations and anions together form isolated groups and chains.
Volume 14.78 Å³/atom. Energy +11.6 meV/atom above DFT's lowest, where the learned potential had +8.1 above its own lowest of these.
On the final k-mesh, 5×3×2, the largest force is 0.025 eV/Å.
The gap is 4.20 eV, and direct.
The valence top lies at k = (0.000, 0.000, 0.000) in the calculated cell's axes, and is 99% F p. Its inverse masses along x, y and z are 0.01, 0.02 and 0.01 per electron mass.
The conduction bottom lies at k = (0.000, 0.000, 0.000) in the calculated cell's axes, and is 74% Mo d and 25% F p. Its inverse masses along x, y and z are 0.13, 0.23 and 0.01 per electron mass.
The relaxation and the bands in r²SCAN+rVV10 took 3534 s on 16 CPU cores (AMD EPYC).
In our DFT code, on that code's own k-mesh, r²SCAN without rVV10 gives a gap of 4.19 eV and the hybrid with 41.9% exact exchange 8.27 eV. That share is 1/ε∞, with ε∞ = 2.39 from r²SCAN's linear response for S1, since this one's own ε∞ wasn't calculated. Adding the shift gives 8.28 eV.

S254, an ordered state, has 52 atoms in the cell that was calculated.
Relaxed:
P1; a 4.980, b 12.064, c 13.740, α 113.7, β 90.4, γ 91.1
Hf 0.338 0.407 0.957
Hf 0.850 0.618 0.032
Mo 0.134 0.568 0.678
Mo 0.623 0.427 0.304
Mo 0.116 0.809 0.435
Mo 0.619 0.189 0.556
Mo 0.617 0.952 0.814
Mo 0.065 0.044 0.180
F 0.477 0.545 0.420
F 0.274 0.448 0.561
F 0.457 0.060 0.932
F 0.188 0.914 0.066
F 0.770 0.301 0.513
F 0.773 0.840 0.696
F 0.440 0.571 0.755
F 0.774 0.309 0.189
F 0.464 0.311 0.340
F 0.284 0.683 0.640
F 0.370 0.042 0.255
F 0.925 0.191 0.631
F 0.922 0.958 0.892
F 0.889 0.941 0.227
F 0.477 0.829 0.845
F 0.227 0.151 0.134
F 0.945 0.171 0.297
F 0.755 0.077 0.784
F 0.777 0.542 0.265
F 0.987 0.452 0.718
F 0.967 0.696 0.478
F 0.755 0.067 0.439
F 0.269 0.687 0.323
F 0.168 0.561 0.935
F 0.828 0.565 0.603
F 0.923 0.432 0.383
F 0.260 0.920 0.389
F 0.972 0.931 0.549
F 0.049 0.715 0.155
F 0.174 0.290 0.834
F 0.419 0.819 0.515
F 0.464 0.079 0.600
F 0.663 0.465 0.901
F 0.014 0.459 0.050
F 0.521 0.565 0.088
F 0.313 0.186 0.480
F 0.517 0.307 0.011
F 0.696 0.737 0.993
F 0.762 0.045 0.104
F 0.317 0.948 0.734
F 0.325 0.425 0.224
F 0.992 0.685 0.797
F 0.811 0.799 0.357
F 0.487 0.312 0.672
Hf has 6 F at 1.88–2.20 Å; Mo has 6 F at 1.82–1.84 Å.
By those neighbours, the Hf polyhedra share edges with one another and form chains; no two Mo share an anion. All the bonds between cations and anions together form isolated groups and chains.
Volume 14.54 Å³/atom. Energy +11.6 meV/atom above DFT's lowest, where the learned potential had +8.4 above its own lowest of these.
On the final k-mesh, 5×2×2, the largest force is 0.013 eV/Å.
The gap is 4.15 eV, and direct to within 0.005 eV.
The valence top lies at k = (0.000, 0.500, 0.500) in the calculated cell's axes, and is 99% F p. Its inverse masses along x, y and z are 0.01, 0.02 and 0.02 per electron mass.
The conduction bottom lies at k = (0.400, 0.500, 0.000) in the calculated cell's axes, and is 72% Mo d and 27% F p. Its inverse masses along x, y and z are 0.14, 0.02 and 0.00 per electron mass.
The relaxation and the bands in r²SCAN+rVV10 took 3457 s on 16 CPU cores (AMD EPYC).
In our DFT code, on that code's own k-mesh, r²SCAN without rVV10 gives a gap of 4.13 eV and the hybrid with 41.9% exact exchange 8.19 eV. That share is 1/ε∞, with ε∞ = 2.39 from r²SCAN's linear response for S1, since this one's own ε∞ wasn't calculated. Adding the shift gives 8.21 eV.

S290, an ordered state, has 52 atoms in the cell that was calculated.
Relaxed:
P-1; a 5.075, b 12.450, c 13.514, α 115.0, β 97.6, γ 90.9
Hf 2i 0.229 0.539 0.936
Mo 2i 0.693 0.193 0.602
Mo 2i 0.338 0.315 0.304
Mo 2i 0.811 0.932 0.133
F 2i 0.910 0.821 0.006
F 2i 0.517 0.069 0.941
F 2i 0.459 0.563 0.095
F 2i 0.760 0.562 0.577
F 2i 0.479 0.421 0.260
F 2i 0.935 0.602 0.029
F 2i 0.604 0.868 0.369
F 2i 0.968 0.523 0.208
F 2i 0.554 0.807 0.814
F 2i 0.014 0.749 0.431
F 2i 0.454 0.874 0.544
F 2i 0.854 0.062 0.794
F 2i 0.535 0.331 0.623
F 2i 0.656 0.320 0.388
F 2i 0.716 0.039 0.262
F 2i 0.188 0.208 0.344
F 2i 0.829 0.256 0.749
F 2i 0.018 0.308 0.220
F 2i 0.392 0.685 0.956
F 2i 0.854 0.057 0.583
F 2i 0.695 0.811 0.164
F 2i 0.069 0.946 0.895
Hf has 6 F at 1.88–2.20 Å; Mo has 6 F at 1.83–1.84 Å.
By those neighbours, the Hf polyhedra share edges with one another and form chains; no two Mo share an anion. All the bonds between cations and anions together form isolated groups and chains.
Volume 14.70 Å³/atom. Energy +12.9 meV/atom above DFT's lowest, where the learned potential had +8.8 above its own lowest of these.
On the final k-mesh, 5×2×2, the largest force is 0.022 eV/Å.
The gap is 4.25 eV, and direct.
The valence top lies at k = (0.000, 0.500, 0.500) in the calculated cell's axes, and is 99% F p. Its inverse masses along x, y and z are 0.03, 0.01 and 0.03 per electron mass.
The conduction bottom lies at k = (0.000, 0.500, 0.500) in the calculated cell's axes, and is 73% Mo d and 26% F p. Its inverse masses along x, y and z are 0.13, 0.02 and 0.01 per electron mass.
The relaxation and the bands in r²SCAN+rVV10 took 4997 s on 16 CPU cores (Intel(R) Xeon(R) Processor).
In our DFT code, on that code's own k-mesh, r²SCAN without rVV10 gives a gap of 4.23 eV and the hybrid with 41.9% exact exchange 8.32 eV. That share is 1/ε∞, with ε∞ = 2.39 from r²SCAN's linear response for S1, since this one's own ε∞ wasn't calculated. Adding the shift gives 8.34 eV.

S291, an ordered state, has 52 atoms in the cell that was calculated.
Relaxed:
P-1; a 6.589, b 8.669, c 14.081, α 78.2, β 80.0, γ 75.9
Hf 2i 0.271 0.471 0.464
Mo 2i 0.669 0.929 0.323
Mo 2i 0.991 0.366 0.191
Mo 2i 0.665 0.212 0.941
F 2i 0.082 0.208 0.292
F 2i 0.936 0.927 0.261
F 2i 0.443 0.894 0.759
F 2i 0.281 0.635 0.753
F 2i 0.778 0.343 0.634
F 2i 0.896 0.521 0.090
F 2i 0.641 0.793 0.245
F 2i 0.734 0.636 0.861
F 2i 0.682 0.059 0.867
F 2i 0.264 0.946 0.954
F 2i 0.387 0.209 0.982
F 2i 0.056 0.787 0.098
F 2i 0.590 0.373 0.839
F 2i 0.350 0.636 0.983
F 2i 0.412 0.919 0.392
F 2i 0.012 0.584 0.554
F 2i 0.777 0.736 0.409
F 2i 0.591 0.501 0.421
F 2i 0.385 0.285 0.403
F 2i 0.999 0.527 0.256
F 2i 0.273 0.962 0.592
F 2i 0.014 0.788 0.880
Hf has 7 F at 1.90–2.30 Å; Mo has 6 F at 1.80–1.91 Å.
By those neighbours, the Hf polyhedra share edges with one another and form chains; no two Mo share an anion. All the bonds between cations and anions together form isolated groups and chains.
Volume 14.56 Å³/atom. Energy +12.6 meV/atom above DFT's lowest, where the learned potential had +8.8 above its own lowest of these.
On the final k-mesh, 4×3×2, the largest force is 0.018 eV/Å.
The gap is 3.08 eV, and direct.
The valence top lies at k = (0.500, 0.333, 0.500) in the calculated cell's axes, and is 98% F p. Its inverse masses along x, y and z are 0.01, 0.03 and 0.00 per electron mass.
The conduction bottom lies at k = (0.500, 0.333, 0.500) in the calculated cell's axes, and is 71% Mo d and 28% F p. Its inverse masses along x, y and z are 0.02, 0.02 and 0.02 per electron mass.
The relaxation and the bands in r²SCAN+rVV10 took 4771 s on 16 CPU cores (AMD EPYC).
In our DFT code, on that code's own k-mesh, r²SCAN without rVV10 gives a gap of 3.07 eV and the hybrid with 41.9% exact exchange 7.15 eV. That share is 1/ε∞, with ε∞ = 2.39 from r²SCAN's linear response for S1, since this one's own ε∞ wasn't calculated. Adding the shift gives 7.16 eV.

S3, an ordered state, has 52 atoms in the cell that was calculated.
Its relaxation, from the learned potential's structure, with the volume in Å³/atom, the pressure in GPa, the largest force in eV/Å and the energy in meV/atom above the last step's:
14.039 +2.25 0.640 +3.31
13.760 +2.61 0.660 +2.92
13.542 +0.01 0.027 0.00
Relaxed:
P-1; a 5.002, b 9.040, c 16.399, α 105.9, β 98.6, γ 90.4
Hf 2i 0.787 0.537 0.574
Mo 2i 0.412 0.662 0.823
Mo 2i 0.681 0.931 0.363
Mo 2i 0.046 0.796 0.092
F 2i 0.768 0.281 0.825
F 2i 0.287 0.220 0.175
F 2i 0.782 0.267 0.261
F 2i 0.979 0.051 0.364
F 2i 0.991 0.438 0.648
F 2i 0.490 0.003 0.278
F 2i 0.305 0.822 0.905
F 2i 0.886 0.454 0.175
F 2i 0.400 0.416 0.095
F 2i 0.153 0.637 0.009
F 2i 0.058 0.044 0.825
F 2i 0.903 0.368 0.463
F 2i 0.341 0.289 0.352
F 2i 0.476 0.494 0.261
F 2i 0.142 0.129 0.991
F 2i 0.570 0.089 0.445
F 2i 0.616 0.188 0.636
F 2i 0.873 0.857 0.446
F 2i 0.257 0.319 0.908
F 2i 0.561 0.595 0.463
F 2i 0.210 0.224 0.721
F 2i 0.349 0.910 0.092
Hf has 6 F at 1.88–2.19 Å; Mo has 6 F at 1.83–1.84 Å.
By those neighbours, the Hf polyhedra share edges with one another and form chains; no two Mo share an anion. All the bonds between cations and anions together form isolated groups and chains.

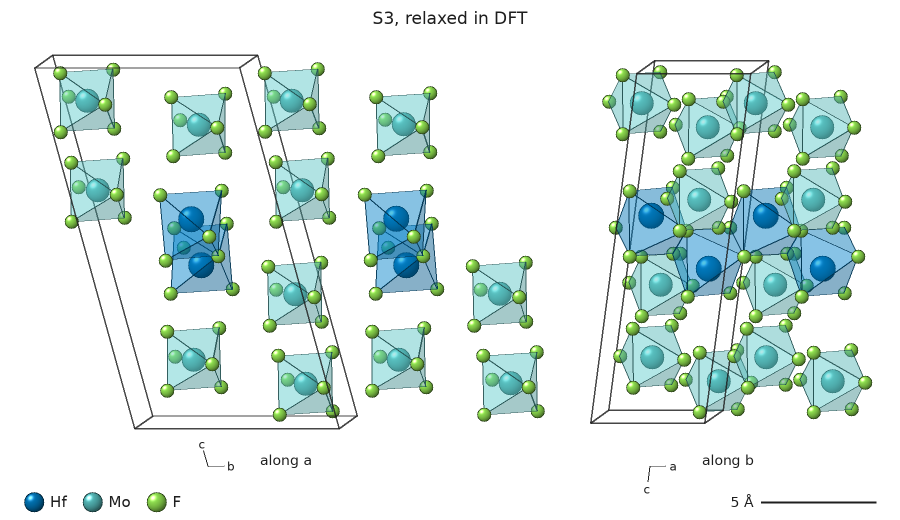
S3, relaxed in DFT, seen along a (left) and along b (right), with its conventional cell outlined. Polyhedra are drawn round Hf and Mo.

Volume 13.54 Å³/atom. Energy +0.2 meV/atom above DFT's lowest, where the learned potential had +0.2 above its own lowest of these.
On the final k-mesh, 5×3×2, the largest force is 0.027 eV/Å.
The gap is 4.13 eV, and the smallest direct one 4.14 eV.
The valence top lies at k = (0.400, 0.333, 0.000) in the calculated cell's axes, and is 99% F p, 2-fold degenerate or nearly so. Its inverse masses along x, y and z, as a mean over those bands, are 0.07, 0.17 and 0.00 per electron mass.
The conduction bottom lies at k = (0.000, 0.000, 0.000) in the calculated cell's axes, and is 73% Mo d and 25% F p, 2-fold degenerate or nearly so. Its inverse masses along x, y and z, as a mean over those bands, are 0.11, 0.12 and 0.04 per electron mass.
The relaxation and the bands in r²SCAN+rVV10 took 3390 s on 16 CPU cores (AMD EPYC).
In our DFT code, on that code's own k-mesh, r²SCAN without rVV10 gives a gap of 4.11 eV and the hybrid with 41.9% exact exchange 8.21 eV. That share is 1/ε∞, with ε∞ = 2.39 from r²SCAN's linear response for S1, since this one's own ε∞ wasn't calculated. Adding the shift gives 8.22 eV.
The density of states per eV and atom, smeared by 0.1 eV, against the energy in eV from the valence top. An orbital's share counts only what lies in the atoms' spheres. Energies with no states are left out. Columns: total, F p, Mo d, Hf d.
-4.8: 0.35 0.21 0.09 0.00
-4.6: 1.52 0.93 0.38 0.00
-4.4: 0.43 0.26 0.11 0.00
-4.2: 0.03 0.02 0.01 0.00
-4.0: 0.55 0.31 0.10 0.00
-3.8: 1.16 0.65 0.21 0.00
-3.6: 1.18 0.68 0.21 0.01
-3.4: 0.84 0.51 0.11 0.03
-3.2: 0.32 0.22 0.01 0.01
-3.0: 0.81 0.59 0.01 0.02
-2.8: 0.61 0.45 0.01 0.01
-2.6: 0.17 0.12 0.00 0.01
-2.4: 0.26 0.19 0.00 0.01
-2.2: 0.66 0.49 0.00 0.01
-2.0: 1.40 1.07 0.00 0.01
-1.8: 1.48 1.15 0.01 0.01
-1.6: 1.38 1.10 0.01 0.01
-1.4: 1.70 1.38 0.01 0.01
-1.2: 2.24 1.86 0.01 0.01
-1.0: 2.17 1.82 0.00 0.01
-0.8: 1.46 1.23 0.00 0.02
-0.6: 2.28 1.95 0.00 0.01
-0.4: 1.50 1.28 0.00 0.01
-0.2: 0.52 0.43 0.00 0.01
0.0: 0.31 0.26 0.00 0.00
0.2: 0.03 0.02 0.00 0.00
4.0: 0.22 0.05 0.14 0.00
4.2: 1.99 0.50 1.26 0.00
4.4: 1.21 0.32 0.76 0.00
4.6: 0.04 0.01 0.02 0.00
8.2: 0.04 0.01 0.00 0.03
8.4: 0.37 0.05 0.01 0.24
8.6: 0.33 0.04 0.02 0.19
8.8: 0.41 0.08 0.11 0.15
9.0: 1.19 0.27 0.63 0.11
9.2: 1.06 0.26 0.62 0.04
9.4: 0.06 0.02 0.04 0.00
9.6: 0.01 0.00 0.00 0.00
9.8: 0.02 0.00 0.00 0.00
10.0: 0.03 0.00 0.00 0.00
10.2: 0.04 0.00 0.00 0.00
10.4: 0.03 0.00 0.00 0.01
10.6: 0.11 0.01 0.00 0.04
10.8: 0.13 0.01 0.00 0.06
11.0: 0.08 0.01 0.00 0.02
11.2: 0.09 0.01 0.00 0.01
11.4: 0.12 0.01 0.00 0.02
11.6: 0.08 0.01 0.00 0.01
11.8: 0.09 0.01 0.00 0.02
12.0: 0.13 0.01 0.00 0.03
12.2: 0.19 0.02 0.00 0.06
12.4: 0.18 0.03 0.00 0.06
12.6: 0.20 0.03 0.00 0.07
12.8: 0.18 0.03 0.00 0.03
13.0: 0.14 0.02 0.00 0.01
13.2: 0.14 0.02 0.00 0.01
13.4: 0.14 0.02 0.00 0.00
13.6: 0.13 0.02 0.00 0.00
13.8: 0.17 0.02 0.00 0.00
14.0: 0.18 0.02 0.00 0.00

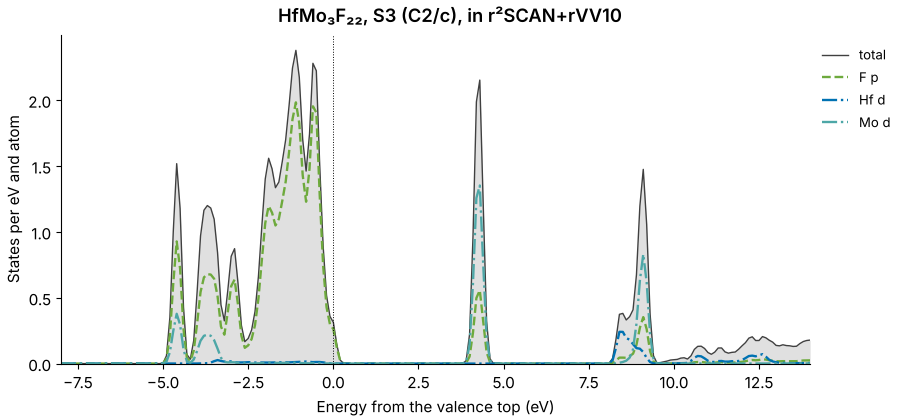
Density of states of S3, smeared by 0.1 eV. The gap on the k-mesh is 4.13 eV. The valence top has most weight on F p, and the conduction bottom on Mo d. No bands along a path were calculated for this cell of 52 atoms.

S45, an ordered state, has 52 atoms in the cell that was calculated.
Its relaxation, from the learned potential's structure, with the volume in Å³/atom, the pressure in GPa, the largest force in eV/Å and the energy in meV/atom above the last step's:
14.584 +2.05 0.536 +3.19
14.295 +2.44 0.553 +2.74
14.090 -0.09 0.033 +0.01
13.990 +0.02 0.024 0.00
Relaxed:
P1; a 4.951, b 12.348, c 13.033, α 113.9, β 92.6, γ 90.6
Hf 0.374 0.416 0.027
Hf 0.868 0.563 0.957
Mo 0.410 0.910 0.278
Mo 0.837 0.065 0.703
Mo 0.870 0.356 0.557
Mo 0.926 0.649 0.413
Mo 0.892 0.176 0.149
Mo 0.354 0.807 0.837
F 0.985 0.072 0.580
F 0.724 0.977 0.360
F 0.029 0.192 0.027
F 0.491 0.821 0.715
F 0.783 0.795 0.444
F 0.757 0.163 0.272
F 0.100 0.839 0.193
F 0.702 0.051 0.825
F 0.990 0.920 0.667
F 0.258 0.055 0.323
F 0.505 0.661 0.795
F 0.622 0.575 0.326
F 0.579 0.106 0.067
F 0.043 0.741 0.752
F 0.037 0.029 0.106
F 0.213 0.786 0.957
F 0.208 0.953 0.883
F 0.741 0.322 0.190
F 0.680 0.208 0.737
F 0.558 0.763 0.235
F 0.677 0.215 0.511
F 0.769 0.647 0.536
F 0.020 0.554 0.824
F 0.712 0.520 0.090
F 0.275 0.894 0.400
F 0.529 0.993 0.618
F 0.063 0.496 0.599
F 0.676 0.391 0.451
F 0.531 0.459 0.894
F 0.222 0.424 0.160
F 0.615 0.427 0.659
F 0.073 0.505 0.384
F 0.211 0.590 0.055
F 0.032 0.389 0.928
F 0.125 0.284 0.456
F 0.234 0.721 0.497
F 0.537 0.268 0.967
F 0.706 0.711 0.015
F 0.665 0.876 0.920
F 0.203 0.243 0.232
F 0.141 0.141 0.788
F 0.541 0.930 0.158
F 0.063 0.321 0.662
F 0.072 0.656 0.289
Hf has 6 F at 1.88–2.20 Å; Mo has 6 F at 1.83–1.84 Å.
By those neighbours, the Hf polyhedra share edges with one another and form chains; no two Mo share an anion. All the bonds between cations and anions together form isolated groups and chains.

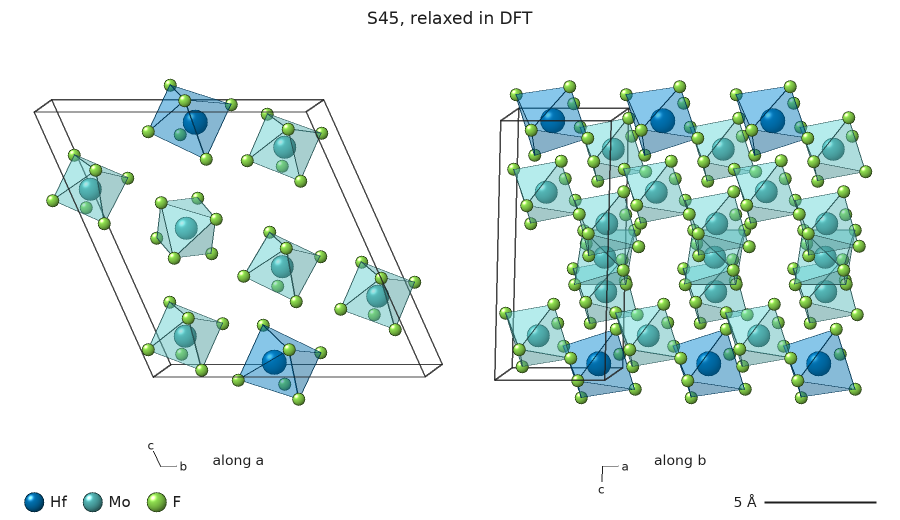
S45, relaxed in DFT, seen along a (left) and along b (right), with its conventional cell outlined. Polyhedra are drawn round Hf and Mo.

Volume 13.99 Å³/atom. Energy +6.2 meV/atom above DFT's lowest, where the learned potential had +4.6 above its own lowest of these.
On the final k-mesh, 5×2×2, the largest force is 0.026 eV/Å.
The gap is 4.18 eV, and the smallest direct one 4.18 eV.
The valence top lies at k = (0.400, 0.000, 0.000) in the calculated cell's axes, and is 99% F p. Its inverse masses along x, y and z are 0.02, 0.01 and 0.00 per electron mass.
The conduction bottom lies at k = (0.000, 0.500, 0.000) in the calculated cell's axes, and is 72% Mo d and 26% F p. Its inverse masses along x, y and z are 0.05, 0.02 and 0.05 per electron mass.
The relaxation and the bands in r²SCAN+rVV10 took 4629 s on 16 CPU cores (Intel(R) Xeon(R) Processor).
In our DFT code, on that code's own k-mesh, r²SCAN without rVV10 gives a gap of 4.16 eV and the hybrid with 41.9% exact exchange 8.25 eV. That share is 1/ε∞, with ε∞ = 2.39 from r²SCAN's linear response for S1, since this one's own ε∞ wasn't calculated. Adding the shift gives 8.27 eV.
The density of states per eV and atom, smeared by 0.1 eV, against the energy in eV from the valence top. An orbital's share counts only what lies in the atoms' spheres. Energies with no states are left out. Columns: total, F p, Mo d, Hf d.
-4.8: 0.17 0.10 0.04 0.00
-4.6: 1.22 0.75 0.30 0.00
-4.4: 0.87 0.54 0.22 0.00
-4.2: 0.05 0.03 0.01 0.00
-4.0: 0.36 0.20 0.06 0.00
-3.8: 1.06 0.59 0.19 0.00
-3.6: 1.24 0.70 0.22 0.01
-3.4: 0.99 0.59 0.14 0.03
-3.2: 0.35 0.22 0.03 0.02
-3.0: 0.69 0.50 0.01 0.02
-2.8: 0.75 0.55 0.01 0.01
-2.6: 0.21 0.15 0.00 0.01
-2.4: 0.19 0.14 0.00 0.01
-2.2: 0.52 0.38 0.00 0.01
-2.0: 1.28 0.97 0.00 0.01
-1.8: 1.51 1.16 0.01 0.01
-1.6: 1.30 1.03 0.00 0.01
-1.4: 1.64 1.32 0.01 0.01
-1.2: 2.26 1.86 0.01 0.01
-1.0: 2.32 1.94 0.00 0.01
-0.8: 1.50 1.26 0.00 0.02
-0.6: 1.99 1.70 0.00 0.01
-0.4: 1.92 1.64 0.00 0.01
-0.2: 0.65 0.55 0.00 0.01
0.0: 0.33 0.28 0.00 0.00
0.2: 0.03 0.03 0.00 0.00
4.0: 0.09 0.02 0.06 0.00
4.2: 1.51 0.37 0.96 0.00
4.4: 1.74 0.45 1.09 0.00
4.6: 0.13 0.03 0.08 0.00
8.2: 0.03 0.00 0.00 0.02
8.4: 0.33 0.04 0.00 0.22
8.6: 0.33 0.04 0.02 0.20
8.8: 0.38 0.07 0.07 0.17
9.0: 0.96 0.21 0.48 0.11
9.2: 1.23 0.30 0.71 0.05
9.4: 0.20 0.05 0.12 0.00
9.6: 0.01 0.00 0.00 0.00
9.8: 0.03 0.00 0.00 0.00
10.0: 0.02 0.00 0.00 0.00
10.2: 0.05 0.00 0.00 0.00
10.4: 0.04 0.00 0.00 0.01
10.6: 0.11 0.01 0.00 0.05
10.8: 0.14 0.01 0.00 0.06
11.0: 0.09 0.01 0.00 0.02
11.2: 0.07 0.01 0.00 0.01
11.4: 0.13 0.01 0.00 0.02
11.6: 0.08 0.01 0.00 0.01
11.8: 0.12 0.01 0.00 0.02
12.0: 0.14 0.01 0.00 0.03
12.2: 0.20 0.03 0.00 0.06
12.4: 0.19 0.03 0.00 0.06
12.6: 0.20 0.03 0.00 0.06
12.8: 0.16 0.02 0.00 0.02
13.0: 0.16 0.02 0.00 0.01
13.2: 0.17 0.02 0.00 0.01
13.4: 0.15 0.02 0.00 0.00
13.6: 0.15 0.02 0.00 0.00
13.8: 0.16 0.02 0.00 0.00
14.0: 0.20 0.03 0.00 0.00

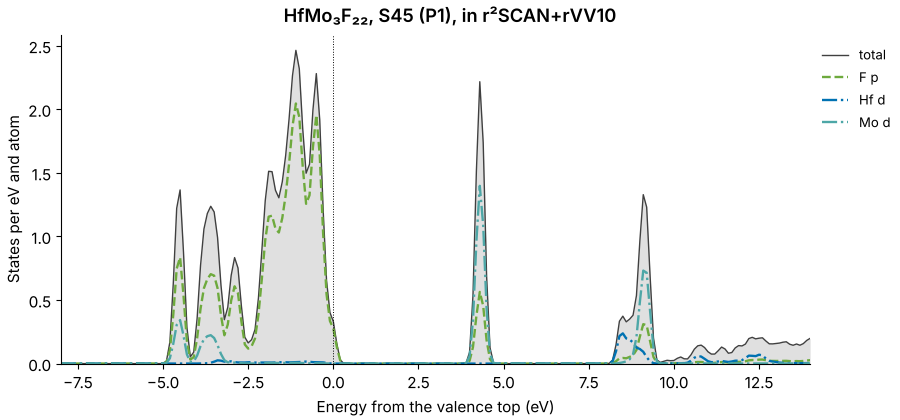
Density of states of S45, smeared by 0.1 eV. The gap on the k-mesh is 4.18 eV. The valence top has most weight on F p, and the conduction bottom on Mo d. No bands along a path were calculated for this cell of 52 atoms.

S5, an ordered state, has 52 atoms in the cell that was calculated.
Its relaxation, from the learned potential's structure, with the volume in Å³/atom, the pressure in GPa, the largest force in eV/Å and the energy in meV/atom above the last step's:
14.385 +2.09 0.524 +2.94
14.099 +2.44 0.541 +2.61
13.909 0.00 0.024 +0.04
13.954 -0.15 0.046 +0.20
13.954 -0.03 0.010 0.00
Relaxed:
P1; a 5.283, b 7.299, c 19.226, α 98.8, β 90.9, γ 97.6
Hf 0.183 0.127 0.480
Hf 0.642 0.956 0.375
Mo 0.654 0.763 0.863
Mo 0.626 0.654 0.605
Mo 0.682 0.873 0.121
Mo 0.139 0.209 0.734
Mo 0.167 0.318 0.992
Mo 0.196 0.429 0.250
F 0.467 0.693 0.524
F 0.319 0.601 0.645
F 0.654 0.009 0.902
F 0.346 0.702 0.902
F 0.961 0.825 0.824
F 0.652 0.518 0.824
F 0.933 0.707 0.565
F 0.636 0.899 0.643
F 0.990 0.934 0.082
F 0.448 0.274 0.696
F 0.373 0.809 0.159
F 0.831 0.147 0.772
F 0.304 0.170 0.814
F 0.680 0.119 0.158
F 0.684 0.628 0.082
F 0.975 0.247 0.654
F 0.531 0.029 0.291
F 0.828 0.975 0.478
F 0.308 0.881 0.421
F 0.607 0.404 0.567
F 0.293 0.053 0.564
F 0.997 0.108 0.377
F 0.094 0.369 0.507
F 0.730 0.713 0.348
F 0.889 0.376 0.290
F 0.000 0.360 0.913
F 0.475 0.380 0.953
F 0.186 0.183 0.212
F 0.217 0.678 0.288
F 0.860 0.257 0.031
F 0.169 0.564 0.031
F 0.028 0.475 0.172
F 0.847 0.834 0.201
F 0.142 0.963 0.696
F 0.489 0.805 0.783
F 0.820 0.722 0.942
F 0.517 0.202 0.434
F 0.794 0.607 0.683
F 0.504 0.481 0.210
F 0.332 0.277 0.071
F 0.167 0.073 0.953
F 0.356 0.389 0.331
F 0.517 0.913 0.041
F 0.135 0.454 0.772
Hf has 6 F at 1.88–2.17 Å; Mo has 6 F at 1.83–1.84 Å.
By those neighbours, the Hf polyhedra share edges with one another and form chains; no two Mo share an anion. All the bonds between cations and anions together form isolated groups and chains.

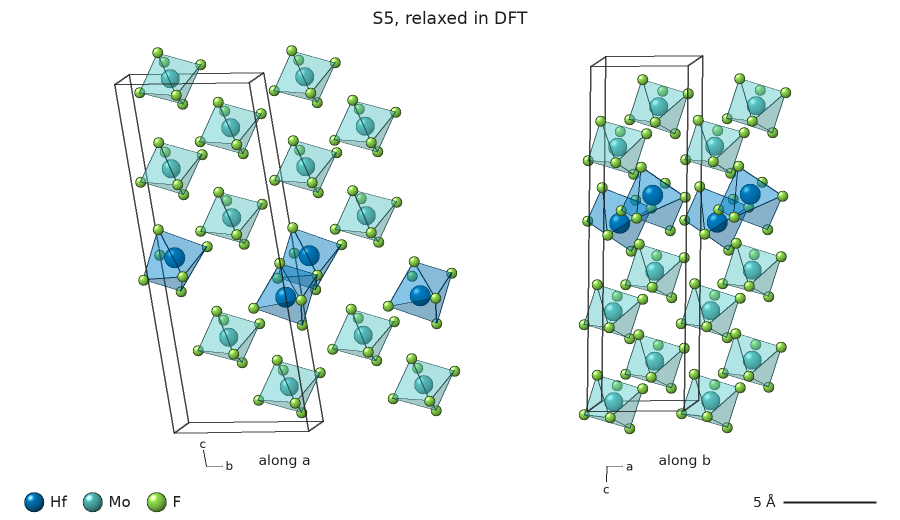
S5, relaxed in DFT, seen along a (left) and along b (right), with its conventional cell outlined. Polyhedra are drawn round Hf and Mo.

Volume 13.95 Å³/atom. Energy +3.4 meV/atom above DFT's lowest, where the learned potential had +1.8 above its own lowest of these.
On the final k-mesh, 5×3×2, the largest force is 0.010 eV/Å.
The gap is 4.29 eV, and direct to within 0.005 eV.
The valence top lies at k = (0.400, 0.000, 0.000) in the calculated cell's axes, and is 99% F p. Its inverse masses along x, y and z are 0.02, 0.05 and 0.01 per electron mass.
The conduction bottom lies at k = (0.000, 0.000, 0.000) in the calculated cell's axes, and is 74% Mo d and 25% F p. Its inverse masses along x, y and z are 0.14, 0.09 and 0.01 per electron mass.
The relaxation and the bands in r²SCAN+rVV10 took 4595 s on 16 CPU cores (AMD EPYC).
In our DFT code, on that code's own k-mesh, r²SCAN without rVV10 gives a gap of 4.28 eV and the hybrid with 41.9% exact exchange 8.38 eV. That share is 1/ε∞, with ε∞ = 2.39 from r²SCAN's linear response for S1, since this one's own ε∞ wasn't calculated. Adding the shift gives 8.39 eV.
The density of states per eV and atom, smeared by 0.1 eV, against the energy in eV from the valence top. An orbital's share counts only what lies in the atoms' spheres. Energies with no states are left out. Columns: total, F p, Mo d, Hf d.
-4.8: 0.04 0.02 0.01 0.00
-4.6: 0.86 0.52 0.21 0.00
-4.4: 1.30 0.79 0.32 0.00
-4.2: 0.12 0.07 0.03 0.00
-4.0: 0.13 0.07 0.02 0.00
-3.8: 0.90 0.50 0.16 0.00
-3.6: 1.20 0.68 0.21 0.01
-3.4: 1.14 0.67 0.18 0.02
-3.2: 0.55 0.34 0.07 0.02
-3.0: 0.49 0.35 0.01 0.02
-2.8: 0.85 0.62 0.01 0.01
-2.6: 0.36 0.26 0.00 0.01
-2.4: 0.20 0.15 0.00 0.01
-2.2: 0.39 0.29 0.00 0.01
-2.0: 0.89 0.67 0.00 0.01
-1.8: 1.53 1.17 0.01 0.01
-1.6: 1.34 1.05 0.01 0.01
-1.4: 1.54 1.23 0.01 0.01
-1.2: 1.91 1.56 0.01 0.01
-1.0: 2.32 1.93 0.01 0.01
-0.8: 1.87 1.57 0.00 0.01
-0.6: 1.68 1.42 0.00 0.01
-0.4: 2.42 2.08 0.00 0.01
-0.2: 0.98 0.83 0.00 0.01
0.0: 0.36 0.30 0.00 0.00
0.2: 0.03 0.03 0.00 0.00
4.0: 0.01 0.00 0.00 0.00
4.2: 0.62 0.15 0.39 0.00
4.4: 2.27 0.58 1.43 0.00
4.6: 0.55 0.15 0.34 0.00
4.8: 0.01 0.00 0.00 0.00
8.2: 0.07 0.01 0.00 0.05
8.4: 0.41 0.05 0.00 0.27
8.6: 0.28 0.04 0.01 0.18
8.8: 0.22 0.04 0.02 0.12
9.0: 0.49 0.10 0.23 0.08
9.2: 1.33 0.32 0.76 0.06
9.4: 0.65 0.16 0.39 0.01
9.6: 0.02 0.00 0.01 0.00
9.8: 0.04 0.00 0.00 0.00
10.0: 0.03 0.00 0.00 0.00
10.2: 0.02 0.00 0.00 0.00
10.4: 0.02 0.00 0.00 0.00
10.6: 0.15 0.01 0.00 0.06
10.8: 0.12 0.01 0.00 0.04
11.0: 0.08 0.01 0.00 0.02
11.2: 0.10 0.01 0.00 0.02
11.4: 0.10 0.01 0.00 0.02
11.6: 0.07 0.01 0.00 0.01
11.8: 0.09 0.01 0.00 0.01
12.0: 0.15 0.01 0.00 0.03
12.2: 0.15 0.02 0.00 0.03
12.4: 0.17 0.02 0.00 0.04
12.6: 0.23 0.03 0.00 0.07
12.8: 0.21 0.03 0.00 0.06
13.0: 0.14 0.02 0.00 0.01
13.2: 0.13 0.02 0.00 0.01
13.4: 0.16 0.02 0.00 0.01
13.6: 0.18 0.02 0.00 0.00
13.8: 0.18 0.02 0.00 0.00
14.0: 0.17 0.02 0.00 0.00

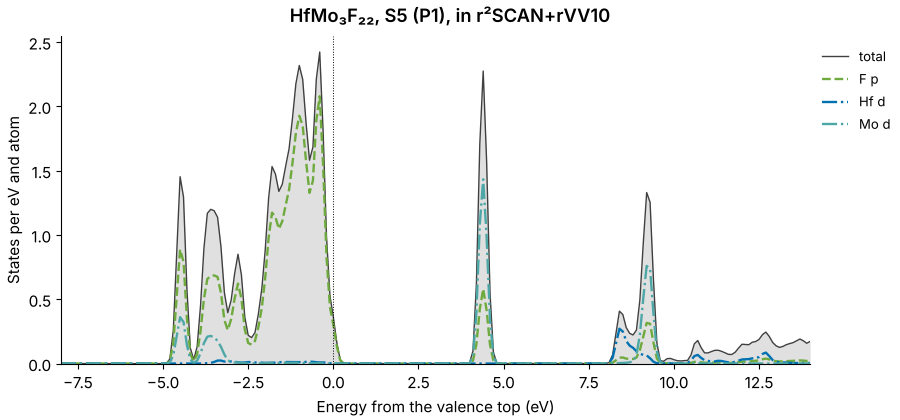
Density of states of S5, smeared by 0.1 eV. The gap on the k-mesh is 4.29 eV. The valence top has most weight on F p, and the conduction bottom on Mo d. No bands along a path were calculated for this cell of 52 atoms.

S64, an ordered state, has 52 atoms in the cell that was calculated.
Its relaxation, from the learned potential's structure, with the volume in Å³/atom, the pressure in GPa, the largest force in eV/Å and the energy in meV/atom above the last step's:
14.692 +2.05 0.530 +3.00
14.401 +2.38 0.550 +2.62
14.166 -0.03 0.031 0.00
Relaxed:
P1; a 4.999, b 12.105, c 13.583, α 114.5, β 98.9, γ 90.4
Hf 0.297 0.592 0.957
Hf 0.826 0.448 0.028
Mo 0.199 0.089 0.708
Mo 0.212 0.914 0.306
Mo 0.074 0.613 0.450
Mo 0.637 0.357 0.585
Mo 0.751 0.833 0.840
Mo 0.366 0.210 0.154
F 0.381 0.872 0.414
F 0.333 0.939 0.662
F 0.086 0.904 0.919
F 0.033 0.136 0.076
F 0.777 0.208 0.549
F 0.417 0.766 0.758
F 0.067 0.240 0.752
F 0.042 0.959 0.201
F 0.423 0.057 0.367
F 0.866 0.020 0.626
F 0.233 0.360 0.185
F 0.541 0.349 0.707
F 0.646 0.820 0.959
F 0.267 0.214 0.279
F 0.625 0.985 0.884
F 0.491 0.059 0.119
F 0.702 0.279 0.233
F 0.885 0.683 0.803
F 0.004 0.769 0.242
F 0.532 0.160 0.790
F 0.945 0.763 0.480
F 0.300 0.287 0.510
F 0.958 0.292 0.969
F 0.456 0.416 0.932
F 0.302 0.105 0.590
F 0.955 0.982 0.391
F 0.203 0.463 0.415
F 0.989 0.613 0.577
F 0.181 0.552 0.088
F 0.408 0.584 0.828
F 0.735 0.543 0.379
F 0.512 0.508 0.619
F 0.666 0.623 0.052
F 0.156 0.746 0.019
F 0.409 0.687 0.527
F 0.733 0.358 0.461
F 0.714 0.462 0.159
F 0.943 0.486 0.897
F 0.469 0.215 0.032
F 0.849 0.840 0.719
F 0.471 0.842 0.223
F 0.103 0.072 0.825
F 0.169 0.610 0.324
F 0.969 0.431 0.666
Hf has 6 F at 1.88–2.19 Å; Mo has 6 F at 1.83–1.84 Å.
By those neighbours, the Hf polyhedra share edges with one another and form chains; no two Mo share an anion. All the bonds between cations and anions together form isolated groups and chains.

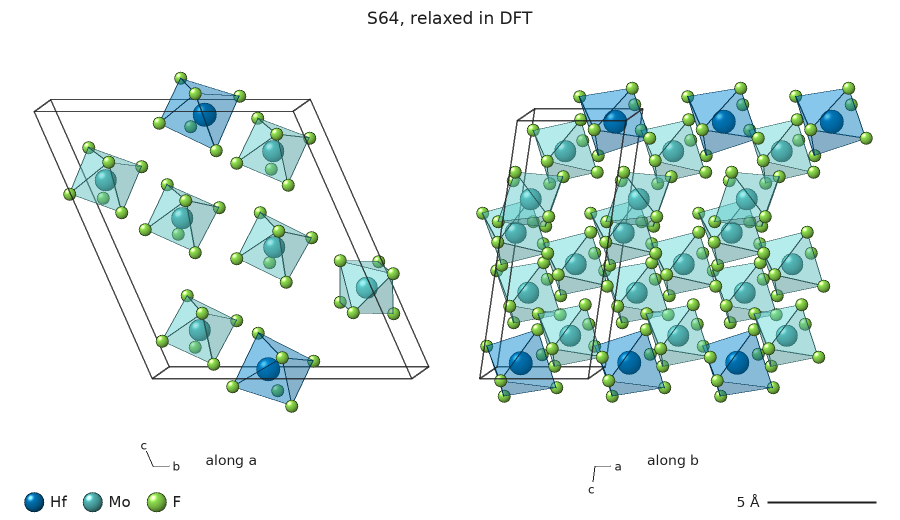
S64, relaxed in DFT, seen along a (left) and along b (right), with its conventional cell outlined. Polyhedra are drawn round Hf and Mo.

Volume 14.17 Å³/atom. Energy +7.1 meV/atom above DFT's lowest, where the learned potential had +5.0 above its own lowest of these.
On the final k-mesh, 5×2×2, the largest force is 0.031 eV/Å.
The gap is 4.19 eV, and the smallest direct one 4.20 eV.
The valence top lies at k = (0.400, 0.500, 0.000) in the calculated cell's axes, and is 99% F p. Its inverse masses along x, y and z are 0.02, 0.02 and 0.02 per electron mass.
The conduction bottom lies at k = (0.000, 0.000, 0.000) in the calculated cell's axes, and is 73% Mo d and 26% F p. Its inverse masses along x, y and z are 0.08, 0.06 and 0.08 per electron mass.
The relaxation and the bands in r²SCAN+rVV10 took 3130 s on 16 CPU cores (AMD EPYC).
In our DFT code, on that code's own k-mesh, r²SCAN without rVV10 gives a gap of 4.17 eV and the hybrid with 41.9% exact exchange 8.26 eV. That share is 1/ε∞, with ε∞ = 2.39 from r²SCAN's linear response for S1, since this one's own ε∞ wasn't calculated. Adding the shift gives 8.28 eV.
The density of states per eV and atom, smeared by 0.1 eV, against the energy in eV from the valence top. An orbital's share counts only what lies in the atoms' spheres. Energies with no states are left out. Columns: total, F p, Mo d, Hf d.
-4.8: 0.14 0.09 0.04 0.00
-4.6: 1.24 0.76 0.31 0.00
-4.4: 0.89 0.55 0.22 0.00
-4.2: 0.05 0.03 0.01 0.00
-4.0: 0.28 0.16 0.05 0.00
-3.8: 1.08 0.60 0.20 0.00
-3.6: 1.29 0.73 0.23 0.01
-3.4: 0.99 0.59 0.15 0.02
-3.2: 0.34 0.22 0.03 0.02
-3.0: 0.67 0.48 0.01 0.02
-2.8: 0.76 0.56 0.01 0.01
-2.6: 0.22 0.16 0.00 0.01
-2.4: 0.19 0.14 0.00 0.01
-2.2: 0.48 0.35 0.00 0.01
-2.0: 1.23 0.93 0.00 0.01
-1.8: 1.55 1.20 0.01 0.01
-1.6: 1.30 1.02 0.00 0.01
-1.4: 1.68 1.36 0.01 0.01
-1.2: 2.26 1.86 0.01 0.01
-1.0: 2.23 1.87 0.00 0.01
-0.8: 1.52 1.27 0.00 0.02
-0.6: 2.01 1.72 0.00 0.01
-0.4: 1.91 1.63 0.00 0.01
-0.2: 0.71 0.59 0.00 0.01
0.0: 0.35 0.29 0.00 0.00
0.2: 0.03 0.03 0.00 0.00
4.0: 0.07 0.02 0.05 0.00
4.2: 1.48 0.37 0.94 0.00
4.4: 1.75 0.46 1.10 0.00
4.6: 0.16 0.04 0.10 0.00
8.2: 0.02 0.00 0.00 0.01
8.4: 0.32 0.04 0.00 0.21
8.6: 0.34 0.04 0.02 0.21
8.8: 0.37 0.06 0.07 0.16
9.0: 0.92 0.20 0.46 0.11
9.2: 1.29 0.31 0.74 0.06
9.4: 0.20 0.05 0.12 0.00
9.6: 0.01 0.00 0.00 0.00
9.8: 0.02 0.00 0.00 0.00
10.0: 0.03 0.00 0.00 0.00
10.2: 0.05 0.00 0.00 0.00
10.4: 0.03 0.00 0.00 0.00
10.6: 0.09 0.01 0.00 0.03
10.8: 0.16 0.01 0.00 0.06
11.0: 0.12 0.01 0.00 0.03
11.2: 0.09 0.01 0.00 0.01
11.4: 0.10 0.01 0.00 0.02
11.6: 0.09 0.01 0.00 0.02
11.8: 0.14 0.01 0.00 0.02
12.0: 0.13 0.01 0.00 0.02
12.2: 0.19 0.02 0.00 0.06
12.4: 0.18 0.02 0.00 0.05
12.6: 0.23 0.04 0.00 0.08
12.8: 0.18 0.03 0.00 0.03
13.0: 0.15 0.02 0.00 0.01
13.2: 0.17 0.02 0.00 0.01
13.4: 0.14 0.02 0.00 0.00
13.6: 0.15 0.02 0.00 0.00
13.8: 0.18 0.02 0.00 0.00
14.0: 0.20 0.03 0.00 0.00

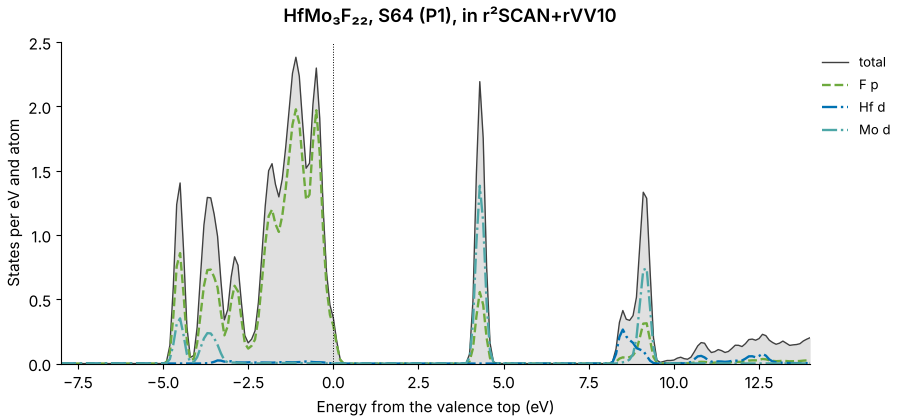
Density of states of S64, smeared by 0.1 eV. The gap on the k-mesh is 4.19 eV. The valence top has most weight on F p, and the conduction bottom on Mo d. No bands along a path were calculated for this cell of 52 atoms.

S65, an ordered state, has 52 atoms in the cell that was calculated.
Relaxed:
P1; a 4.993, b 12.158, c 13.399, α 66.4, β 81.2, γ 89.7
Hf 0.627 0.429 0.953
Hf 0.095 0.573 0.026
Mo 0.726 0.922 0.705
Mo 0.982 0.080 0.281
Mo 0.103 0.368 0.425
Mo 0.279 0.657 0.571
Mo 0.180 0.184 0.839
Mo 0.553 0.817 0.149
F 0.781 0.096 0.400
F 0.460 0.991 0.624
F 0.985 0.201 0.959
F 0.754 0.797 0.031
F 0.453 0.805 0.530
F 0.367 0.176 0.714
F 0.990 0.851 0.787
F 0.179 0.060 0.163
F 0.809 0.932 0.324
F 0.900 0.070 0.663
F 0.383 0.668 0.190
F 0.538 0.585 0.656
F 0.451 0.114 0.916
F 0.817 0.751 0.232
F 0.016 0.034 0.882
F 0.719 0.966 0.104
F 0.352 0.831 0.269
F 0.350 0.333 0.798
F 0.155 0.228 0.238
F 0.557 0.774 0.746
F 0.210 0.215 0.456
F 0.483 0.640 0.453
F 0.336 0.423 0.295
F 0.321 0.531 0.893
F 0.926 0.908 0.584
F 0.245 0.011 0.364
F 0.005 0.522 0.395
F 0.865 0.315 0.555
F 0.402 0.470 0.084
F 0.853 0.438 0.823
F 0.373 0.392 0.495
F 0.104 0.511 0.610
F 0.806 0.603 0.930
F 0.914 0.399 0.051
F 0.892 0.560 0.162
F 0.019 0.729 0.487
F 0.444 0.275 0.014
F 0.288 0.724 0.969
F 0.286 0.886 0.068
F 0.905 0.250 0.762
F 0.720 0.151 0.198
F 0.533 0.940 0.824
F 0.834 0.341 0.358
F 0.080 0.673 0.690
Hf has 6 F at 1.88–2.19 Å; Mo has 6 F at 1.82–1.84 Å.
By those neighbours, the Hf polyhedra share edges with one another and form chains; no two Mo share an anion. All the bonds between cations and anions together form isolated groups and chains.
Volume 14.14 Å³/atom. Energy +7.2 meV/atom above DFT's lowest, where the learned potential had +5.1 above its own lowest of these.
On the final k-mesh, 5×2×2, the largest force is 0.029 eV/Å.
The gap is 4.15 eV, and the smallest direct one 4.15 eV.
The valence top lies at k = (0.400, 0.000, 0.000) in the calculated cell's axes, and is 98% F p. Its inverse masses along x, y and z are 0.02, 0.00 and 0.01 per electron mass.
The conduction bottom lies at k = (0.000, 0.000, 0.500) in the calculated cell's axes, and is 72% Mo d and 27% F p. Its inverse masses along x, y and z are 0.04, 0.01 and 0.02 per electron mass.
The relaxation and the bands in r²SCAN+rVV10 took 5170 s on 16 CPU cores (Intel(R) Xeon(R) Processor @ 2.80GHz).
In our DFT code, on that code's own k-mesh, r²SCAN without rVV10 gives a gap of 4.13 eV and the hybrid with 41.9% exact exchange 8.22 eV. That share is 1/ε∞, with ε∞ = 2.39 from r²SCAN's linear response for S1, since this one's own ε∞ wasn't calculated. Adding the shift gives 8.23 eV.
